# The electronic structure of Er3Al4O4F13, state by state

The nominal charges in Er3Al4O4F13 are Er +3, Al +3, O -2 and F -1. A search with a learned interatomic potential found its low states, of which a few were chosen to stand for the rest. The states were relaxed in DFT (VASP 6.6.1, r²SCAN+rVV10, PAW, a cutoff of 600 eV, no spin-orbit coupling and no U), keeping their symmetry. They were picked by the potential's energies, as the lowest states of the close polymorphs and of some unlike ones, with samples of the orderings, so some low states are left out. The relaxations used a coarser k-mesh than the final energies and bands. The 4f electrons of Er were held in the core. A structure is given by its space group, its conventional cell in Å and degrees, and one atom of each site, with its Wyckoff position and fractional coordinates. Wave vectors and meshes refer to the primitive cell that was calculated, which isn't always the one printed. An atom's neighbours are those within 1.2 times the distance of its nearest, with each distance scaled by the two atoms' covalent radii, and any within the sum of those radii.

F1-SQS, a special quasirandom structure of polymorph S2, has 48 atoms in the cell that was calculated.
Relaxed:
P1; a 6.581, b 7.655, c 12.371, α 84.0, β 79.5, γ 88.6
Er 0.087 0.426 0.936
Er 0.101 0.842 0.508
Er 0.834 0.506 0.290
Er 0.507 0.030 0.875
Er 0.638 0.299 0.556
Er 0.428 0.125 0.300
Al 0.436 0.681 0.706
Al 0.948 0.134 0.171
Al 0.146 0.326 0.481
Al 0.502 0.320 0.027
Al 0.120 0.164 0.695
Al 0.346 0.552 0.176
Al 0.609 0.811 0.480
Al 0.976 0.894 0.004
O 0.116 0.624 0.236
O 0.370 0.282 0.922
O 0.911 0.360 0.425
O 0.745 0.213 0.258
O 0.177 0.099 0.439
O 0.305 0.270 0.592
O 0.411 0.332 0.166
O 0.380 0.792 0.588
F 0.028 0.362 0.120
F 0.744 0.404 0.973
F 0.993 0.132 0.016
F 0.956 0.670 0.005
F 0.016 0.972 0.662
F 0.853 0.814 0.385
F 0.207 0.614 0.794
F 0.607 0.576 0.460
F 0.769 0.777 0.586
F 0.014 0.285 0.806
F 0.173 0.050 0.207
F 0.145 0.561 0.501
F 0.866 0.911 0.145
F 0.936 0.288 0.620
F 0.243 0.890 0.986
F 0.246 0.028 0.788
F 0.376 0.565 0.025
F 0.577 0.093 0.041
F 0.566 0.488 0.688
F 0.388 0.373 0.377
F 0.625 0.130 0.713
F 0.831 0.939 0.901
F 0.449 0.844 0.372
F 0.545 0.775 0.801
F 0.575 0.638 0.198
F 0.619 0.052 0.474
Er has 5 to 7 O/F at 2.05–2.45 Å; Al has 4 to 6 O/F at 1.67–2.00 Å (uncounted ones from 2.03).
By those neighbours, the Er polyhedra share corners and edges with one another and form isolated groups; the Al polyhedra share corners and edges with one another and form isolated groups. All the bonds between cations and anions together form a three-dimensional network.
Volume 12.70 Å³/atom. Energy +128.3 meV/atom above DFT's lowest, where the learned potential had +112.4 above its own lowest of these.
On the final k-mesh, 4×3×2, the largest force is 0.044 eV/Å.
The gap is 4.42 eV, and the smallest direct one 4.48 eV.
The valence top lies at k = (0.500, 0.333, 0.000) in the calculated cell's axes, and is 84% O p, 6% Er d and 6% F p. Its inverse masses along x, y and z are 0.19, 0.07 and 0.01 per electron mass.
The conduction bottom lies at k = (0.000, 0.000, 0.000) in the calculated cell's axes, and is 31% Er s, 26% F s, 16% Al s, 9% Er d and 8% O s. Its inverse masses along x, y and z are 1.74, 1.77 and 1.62 per electron mass.
The relaxation and the bands in r²SCAN+rVV10 took 6156 s on 16 CPU cores (Intel(R) Xeon(R) Processor).

F2-1, one ordering of polymorph F2, has 24 atoms in the cell that was calculated.
Its relaxation, from the learned potential's structure, with the volume in Å³/atom, the pressure in GPa, the largest force in eV/Å and the energy in meV/atom above the last step's:
11.596 -1.38 0.325 +2.06
11.384 -0.20 0.310 +1.11
11.372 +0.21 0.040 +0.02
11.373 +0.01 0.011 0.00
Relaxed:
P1; a 4.829, b 7.212, c 8.220, α 95.8, β 106.1, γ 92.1
Er 0.386 0.350 0.429
Er 0.346 0.815 0.832
Er 0.268 0.847 0.372
Al 0.664 0.478 0.145
Al 0.874 0.097 0.637
Al 0.052 0.119 0.042
Al 0.762 0.456 0.852
O 0.495 0.554 0.937
O 0.708 0.314 0.664
O 0.103 0.066 0.839
O 0.898 0.347 0.037
F 0.558 0.945 0.651
F 0.928 0.659 0.814
F 0.349 0.620 0.567
F 0.267 0.896 0.099
F 0.614 0.076 0.409
F 0.849 0.419 0.357
F 0.076 0.110 0.269
F 0.878 0.701 0.217
F 0.414 0.589 0.266
F 0.994 0.872 0.548
F 0.721 0.978 0.994
F 0.155 0.205 0.570
F 0.418 0.267 0.144
Er has 7 or 8 O/F at 2.13–2.47 Å (uncounted ones from 2.51); Al has 4 or 6 O/F at 1.71–1.97 Å.
By those neighbours, the Er polyhedra share corners and edges with one another and form sheets; the Al polyhedra share corners and edges with one another and form chains. All the bonds between cations and anions together form a three-dimensional network.

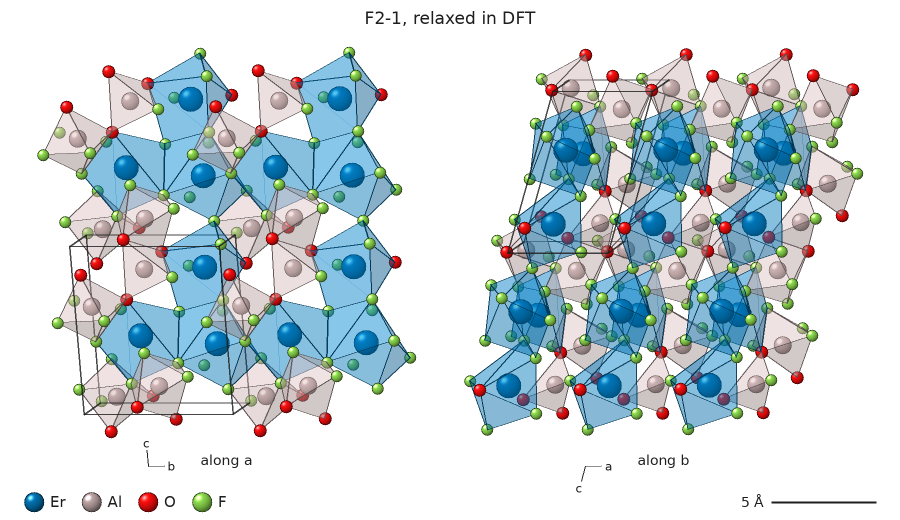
F2-1, relaxed in DFT, seen along a (left) and along b (right), with its conventional cell outlined. Polyhedra are drawn round Er and Al.

Volume 11.37 Å³/atom. Energy +5.2 meV/atom above DFT's lowest, where the learned potential had +4.1 above its own lowest of these.
On the final k-mesh, 5×3×3, the largest force is 0.010 eV/Å.
The gap is 6.29 eV, and the smallest direct one 6.30 eV.
The valence top lies at X, and is 82% O p and 12% F p. Its inverse masses along x, y and z are 0.14, -0.01 and 0.03 per electron mass.
The conduction bottom lies at Γ, and is 29% Er d, 27% Er s, 16% F s, 10% Al s and 10% O s. Its inverse masses along x, y and z are 1.64, 1.56 and 1.60 per electron mass.
The relaxation and the bands in r²SCAN+rVV10 took 1188 s on 16 CPU cores (AMD EPYC).
The bands nearest the valence top, in eV from it:
Γ: -1.74 -1.48 -1.26 -0.78 -0.54 -0.34 -0.26 -0.01 6.29 6.92 7.73 7.76 7.90 8.05 8.08 8.31
X: -1.80 -1.51 -1.40 -0.76 -0.55 -0.35 -0.27 0.00 6.70 7.26 7.51 7.75 7.84 8.04 8.09 8.15
Y: -1.66 -1.43 -1.35 -0.87 -0.63 -0.33 -0.23 -0.02 6.68 7.31 7.75 7.78 7.99 8.03 8.18 8.23
Z: -1.69 -1.41 -1.35 -0.93 -0.80 -0.48 -0.21 -0.10 6.80 7.68 7.76 7.90 7.91 8.17 8.27 8.35
R_2: -1.74 -1.46 -1.40 -0.93 -0.64 -0.49 -0.17 -0.11 6.79 7.75 7.84 7.89 8.00 8.12 8.23 8.31
T_2: -1.69 -1.42 -1.38 -1.00 -0.61 -0.46 -0.18 -0.11 6.79 7.78 7.84 7.92 7.95 8.10 8.15 8.40
U_2: -1.73 -1.49 -1.38 -0.87 -0.78 -0.54 -0.20 -0.10 6.79 7.65 7.71 7.93 7.95 8.11 8.22 8.31
V_2: -1.71 -1.47 -1.37 -0.85 -0.60 -0.37 -0.22 0.00 6.70 7.68 7.72 7.83 8.01 8.07 8.13 8.26
0.5 of the way from Γ to X: -1.77 -1.49 -1.34 -0.77 -0.54 -0.34 -0.26 0.00 6.50 6.98 7.71 7.77 7.86 8.04 8.11 8.24
0.5 of the way from Y to Γ: -1.69 -1.47 -1.28 -0.83 -0.58 -0.33 -0.25 -0.01 6.52 7.00 7.72 7.78 7.95 8.04 8.11 8.26
0.5 of the way from Γ to Z: -1.69 -1.43 -1.33 -0.87 -0.67 -0.40 -0.25 -0.05 6.71 7.22 7.65 7.80 7.88 8.05 8.16 8.26
0.5 of the way from R_2 to Γ: -1.69 -1.42 -1.40 -0.87 -0.72 -0.43 -0.19 -0.07 6.74 7.45 7.65 7.82 7.93 8.04 8.09 8.24
0.5 of the way from Γ to T_2: -1.67 -1.39 -1.36 -0.90 -0.74 -0.40 -0.19 -0.07 6.72 7.40 7.66 7.84 7.92 8.04 8.14 8.25
0.5 of the way from U_2 to Γ: -1.73 -1.46 -1.33 -0.85 -0.67 -0.42 -0.25 -0.05 6.71 7.25 7.63 7.79 7.90 8.06 8.13 8.25
0.5 of the way from Γ to V_2: -1.71 -1.48 -1.34 -0.81 -0.57 -0.34 -0.26 -0.01 6.60 7.10 7.74 7.78 7.94 8.05 8.13 8.22
The density of states per eV and atom, smeared by 0.1 eV, against the energy in eV from the valence top. An orbital's share counts only what lies in the atoms' spheres. Energies with no states are left out. Columns: total, O p, F p, Er d.
-7.2: 0.01 0.00 0.01 0.00
-7.0: 0.24 0.01 0.15 0.01
-6.8: 0.17 0.00 0.11 0.01
-6.6: 0.20 0.01 0.12 0.01
-6.4: 0.32 0.01 0.19 0.01
-6.2: 0.27 0.01 0.17 0.01
-6.0: 0.07 0.00 0.04 0.00
-5.8: 0.46 0.01 0.30 0.03
-5.6: 0.72 0.03 0.47 0.04
-5.4: 0.65 0.02 0.42 0.03
-5.2: 0.73 0.03 0.48 0.04
-5.0: 0.81 0.03 0.54 0.04
-4.8: 0.78 0.03 0.52 0.04
-4.6: 0.72 0.03 0.49 0.03
-4.4: 0.78 0.04 0.53 0.03
-4.2: 0.78 0.04 0.53 0.03
-4.0: 0.93 0.04 0.65 0.03
-3.8: 1.02 0.05 0.72 0.03
-3.6: 1.02 0.05 0.73 0.03
-3.4: 0.93 0.05 0.68 0.02
-3.2: 0.87 0.06 0.63 0.02
-3.0: 0.97 0.08 0.69 0.02
-2.8: 1.21 0.11 0.85 0.02
-2.6: 1.06 0.07 0.80 0.01
-2.4: 0.73 0.07 0.52 0.01
-2.2: 0.73 0.11 0.48 0.01
-2.0: 0.37 0.06 0.24 0.00
-1.8: 0.57 0.27 0.16 0.02
-1.6: 0.34 0.18 0.07 0.01
-1.4: 0.58 0.34 0.08 0.02
-1.2: 0.12 0.07 0.02 0.00
-1.0: 0.17 0.10 0.02 0.01
-0.8: 0.36 0.22 0.03 0.01
-0.6: 0.36 0.23 0.03 0.01
-0.4: 0.39 0.25 0.04 0.01
-0.2: 0.48 0.31 0.04 0.01
0.0: 0.31 0.20 0.03 0.01
0.2: 0.02 0.01 0.00 0.00
6.2: 0.01 0.00 0.00 0.00
6.4: 0.01 0.00 0.00 0.00
6.6: 0.14 0.00 0.01 0.08
6.8: 0.25 0.00 0.02 0.17
7.0: 0.06 0.00 0.00 0.03
7.2: 0.05 0.00 0.00 0.01
7.4: 0.10 0.00 0.01 0.02
7.6: 0.32 0.00 0.02 0.20
7.8: 0.75 0.01 0.04 0.51
8.0: 0.77 0.02 0.04 0.53
8.2: 0.69 0.01 0.04 0.47
8.4: 0.46 0.01 0.03 0.31
8.6: 0.50 0.01 0.04 0.33
8.8: 0.46 0.01 0.03 0.30
9.0: 0.41 0.01 0.03 0.25
9.2: 0.33 0.01 0.02 0.19
9.4: 0.27 0.01 0.02 0.15
9.6: 0.29 0.01 0.02 0.14
9.8: 0.41 0.02 0.03 0.22
10.0: 0.42 0.01 0.04 0.22
10.2: 0.31 0.01 0.03 0.14
10.4: 0.24 0.01 0.02 0.08
10.6: 0.21 0.01 0.02 0.05
10.8: 0.23 0.01 0.02 0.06
11.0: 0.23 0.01 0.02 0.04
11.2: 0.26 0.02 0.02 0.04
11.4: 0.26 0.01 0.02 0.04
11.6: 0.21 0.01 0.02 0.02
11.8: 0.25 0.01 0.02 0.03
12.0: 0.28 0.02 0.03 0.03
12.2: 0.23 0.01 0.02 0.02
12.4: 0.24 0.01 0.02 0.02
12.6: 0.30 0.02 0.03 0.03
12.8: 0.30 0.02 0.03 0.03
13.0: 0.27 0.01 0.03 0.02
13.2: 0.24 0.01 0.03 0.02
13.4: 0.29 0.02 0.03 0.02
13.6: 0.24 0.01 0.03 0.01

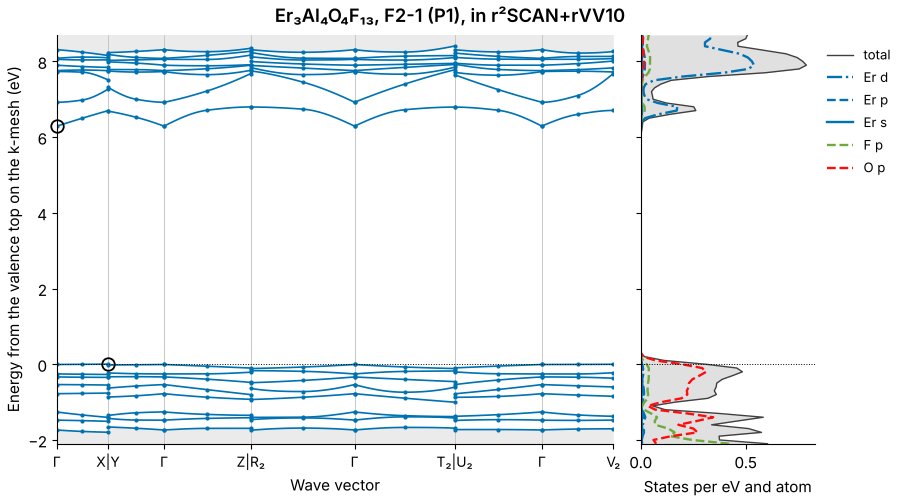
Bands and density of states of F2-1, in its cell of 24 atoms. The gap is 6.29 eV and indirect. The valence top lies at X with most weight on O p, and the conduction bottom at Γ with most on Er d. Dots are calculated levels and lines join them in order of energy; only 16 bands round the valence top were kept, and any others lie in the grey areas. Rings mark the band edges.

F2-7, an ordering of polymorph F2, has 48 atoms in the cell that was calculated.
Its relaxation, from the learned potential's structure, with the volume in Å³/atom, the pressure in GPa, the largest force in eV/Å and the energy in meV/atom above the last step's:
11.575 -1.32 0.315 +1.92
11.371 -0.01 0.022 0.00
Relaxed:
P1; a 8.350, b 8.543, c 8.791, α 112.5, β 106.6, γ 93.2
Er 0.568 0.156 0.804
Er 0.179 0.172 0.345
Er 0.635 0.377 0.519
Er 0.569 0.649 0.289
Er 0.172 0.662 0.846
Er 0.638 0.873 0.039
Al 0.855 0.499 0.016
Al 0.367 0.161 0.070
Al 0.957 0.062 0.943
Al 0.143 0.190 0.737
Al 0.824 0.991 0.512
Al 0.369 0.671 0.572
Al 0.962 0.569 0.445
Al 0.150 0.679 0.223
O 0.333 0.180 0.867
O 0.165 0.667 0.597
O 0.966 0.606 0.254
O 0.063 0.550 0.996
O 0.340 0.679 0.364
O 0.163 0.166 0.095
O 0.960 0.096 0.747
O 0.710 0.869 0.283
F 0.356 0.429 0.480
F 0.070 0.053 0.506
F 0.171 0.375 0.707
F 0.413 0.201 0.583
F 0.906 0.535 0.635
F 0.592 0.140 0.068
F 0.644 0.457 0.033
F 0.735 0.962 0.853
F 0.788 0.679 0.972
F 0.727 0.367 0.773
F 0.456 0.660 0.788
F 0.014 0.356 0.374
F 0.429 0.898 0.693
F 0.858 0.271 0.999
F 0.353 0.924 0.987
F 0.178 0.889 0.236
F 0.406 0.672 0.061
F 0.912 0.037 0.142
F 0.596 0.643 0.564
F 0.635 0.991 0.565
F 0.739 0.460 0.344
F 0.805 0.192 0.490
F 0.452 0.154 0.293
F 0.012 0.854 0.877
F 0.438 0.386 0.198
F 0.856 0.774 0.511
Er has 7 to 9 O/F at 2.07–2.50 Å (uncounted ones from 2.56); Al has 4 to 6 O/F at 1.69–1.98 Å.
By those neighbours, the Er polyhedra share corners and edges with one another and form a three-dimensional network; the Al polyhedra share corners and edges with one another and form chains. All the bonds between cations and anions together form a three-dimensional network.

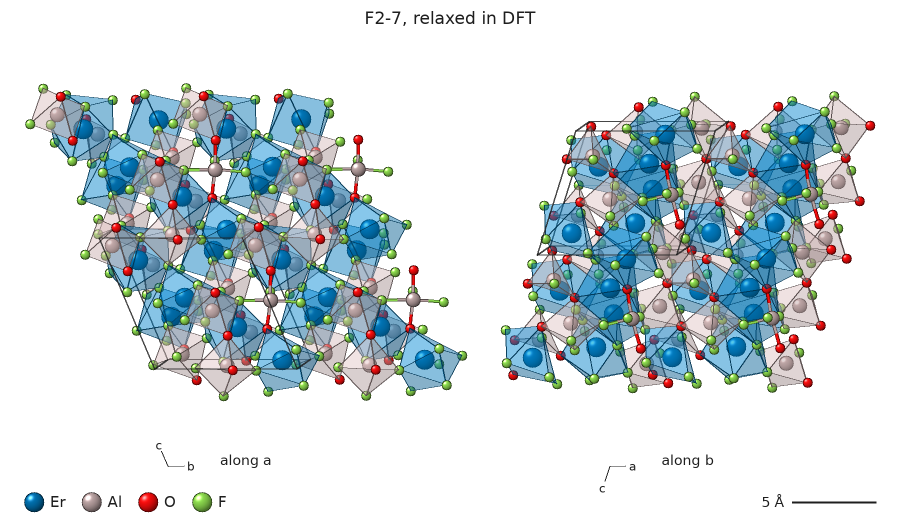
F2-7, relaxed in DFT, seen along a (left) and along b (right), with its conventional cell outlined. Polyhedra are drawn round Er and Al where four to nine neighbours enclose it.

Volume 11.37 Å³/atom. Energy +13.9 meV/atom above DFT's lowest, where the learned potential had +12.5 above its own lowest of these.
On the final k-mesh, 3×3×3, the largest force is 0.035 eV/Å.
The gap is 6.23 eV, and the smallest direct one 6.24 eV.
The valence top lies at k = (0.333, 0.000, 0.000) in the calculated cell's axes, and is 84% O p, 8% F p, 4% Er p and 4% Er d. Its inverse masses along x, y and z are 0.08, 0.05 and 0.04 per electron mass.
The conduction bottom lies at k = (0.000, 0.000, 0.000) in the calculated cell's axes, and is 26% Er s, 23% Er d, 18% F s, 14% Al s and 11% O s. Its inverse masses along x, y and z are 1.66, 1.68 and 1.68 per electron mass.
The relaxation and the bands in r²SCAN+rVV10 took 2481 s on 16 CPU cores (AMD EPYC).
The density of states per eV and atom, smeared by 0.1 eV, against the energy in eV from the valence top. An orbital's share counts only what lies in the atoms' spheres. Energies with no states are left out. Columns: total, O p, F p, Er d.
-7.2: 0.01 0.00 0.01 0.00
-7.0: 0.15 0.01 0.09 0.00
-6.8: 0.15 0.01 0.09 0.00
-6.6: 0.34 0.02 0.20 0.01
-6.4: 0.34 0.02 0.20 0.01
-6.2: 0.28 0.01 0.17 0.01
-6.0: 0.19 0.00 0.12 0.01
-5.8: 0.32 0.01 0.21 0.02
-5.6: 0.66 0.02 0.43 0.04
-5.4: 0.69 0.02 0.45 0.03
-5.2: 0.74 0.03 0.49 0.04
-5.0: 0.80 0.03 0.53 0.04
-4.8: 0.76 0.03 0.51 0.03
-4.6: 0.73 0.03 0.50 0.03
-4.4: 0.76 0.03 0.52 0.03
-4.2: 0.84 0.04 0.58 0.03
-4.0: 0.92 0.04 0.64 0.03
-3.8: 0.94 0.04 0.67 0.03
-3.6: 0.97 0.04 0.70 0.03
-3.4: 0.94 0.05 0.68 0.03
-3.2: 0.88 0.06 0.63 0.02
-3.0: 1.00 0.09 0.70 0.02
-2.8: 1.05 0.10 0.73 0.02
-2.6: 1.05 0.09 0.76 0.02
-2.4: 0.90 0.09 0.64 0.01
-2.2: 0.79 0.10 0.55 0.01
-2.0: 0.48 0.13 0.26 0.01
-1.8: 0.37 0.18 0.10 0.01
-1.6: 0.35 0.18 0.08 0.01
-1.4: 0.41 0.23 0.07 0.02
-1.2: 0.28 0.17 0.04 0.01
-1.0: 0.32 0.19 0.04 0.02
-0.8: 0.40 0.24 0.04 0.02
-0.6: 0.39 0.24 0.04 0.01
-0.4: 0.39 0.24 0.04 0.01
-0.2: 0.35 0.22 0.03 0.01
0.0: 0.31 0.20 0.03 0.01
0.2: 0.02 0.01 0.00 0.00
6.2: 0.01 0.00 0.00 0.00
6.4: 0.02 0.00 0.00 0.01
6.6: 0.15 0.00 0.01 0.09
6.8: 0.08 0.00 0.00 0.04
7.0: 0.06 0.00 0.00 0.01
7.2: 0.07 0.00 0.00 0.01
7.4: 0.24 0.01 0.01 0.14
7.6: 0.47 0.01 0.03 0.31
7.8: 0.55 0.01 0.03 0.37
8.0: 0.61 0.01 0.04 0.41
8.2: 0.53 0.01 0.03 0.35
8.4: 0.53 0.01 0.03 0.35
8.6: 0.51 0.01 0.03 0.33
8.8: 0.51 0.01 0.04 0.32
9.0: 0.45 0.01 0.03 0.28
9.2: 0.39 0.01 0.03 0.23
9.4: 0.36 0.01 0.03 0.19
9.6: 0.36 0.01 0.03 0.20
9.8: 0.36 0.01 0.03 0.19
10.0: 0.32 0.01 0.03 0.15
10.2: 0.33 0.01 0.03 0.14
10.4: 0.28 0.01 0.02 0.11
10.6: 0.28 0.01 0.02 0.10
10.8: 0.25 0.01 0.02 0.08
11.0: 0.26 0.01 0.02 0.07
11.2: 0.27 0.02 0.03 0.05
11.4: 0.28 0.02 0.03 0.04
11.6: 0.22 0.01 0.02 0.03
11.8: 0.23 0.01 0.02 0.03
12.0: 0.25 0.01 0.03 0.03
12.2: 0.23 0.01 0.02 0.02
12.4: 0.27 0.01 0.03 0.03
12.6: 0.26 0.01 0.03 0.02
12.8: 0.25 0.01 0.03 0.02
13.0: 0.22 0.01 0.02 0.02
13.2: 0.24 0.01 0.02 0.01

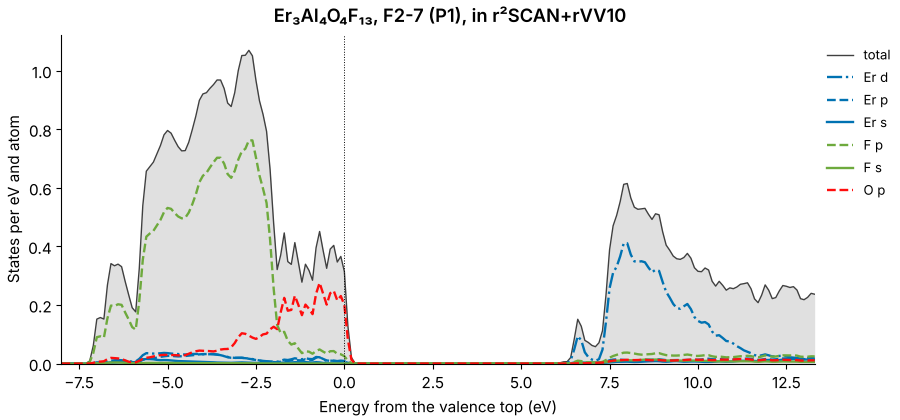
Density of states of F2-7, smeared by 0.1 eV. The gap on the k-mesh is 6.23 eV. The valence top has most weight on O p, and the conduction bottom on Er s. No bands along a path were calculated for this cell of 48 atoms.

F3-1, one ordering of polymorph F3, has 48 atoms in the cell that was calculated.
Its relaxation, from the learned potential's structure, with the volume in Å³/atom, the pressure in GPa, the largest force in eV/Å and the energy in meV/atom above the last step's:
12.208 -1.26 0.359 +2.20
11.970 +0.03 0.349 +1.14
11.952 +0.04 0.038 0.00
Relaxed:
P1; a 5.033, b 9.864, c 11.959, α 95.8, β 101.8, γ 95.7
Er 0.329 0.853 0.040
Er 0.199 0.538 0.814
Er 0.574 0.908 0.513
Er 0.396 0.360 0.068
Er 0.227 0.046 0.795
Er 0.588 0.405 0.556
Al 0.029 0.620 0.488
Al 0.246 0.640 0.251
Al 0.771 0.824 0.855
Al 0.869 0.583 0.007
Al 0.022 0.126 0.465
Al 0.433 0.109 0.289
Al 0.718 0.322 0.871
Al 0.798 0.076 0.996
O 0.031 0.965 0.945
O 0.158 0.682 0.114
O 0.535 0.940 0.898
O 0.993 0.694 0.899
O 0.580 0.211 0.969
O 0.040 0.432 0.958
O 0.555 0.470 0.919
O 0.681 0.054 0.390
F 0.018 0.657 0.339
F 0.949 0.576 0.626
F 0.643 0.720 0.021
F 0.491 0.764 0.331
F 0.767 0.506 0.131
F 0.176 0.971 0.434
F 0.434 0.976 0.664
F 0.710 0.518 0.427
F 0.259 0.973 0.194
F 0.887 0.870 0.731
F 0.881 0.773 0.513
F 0.483 0.707 0.785
F 0.355 0.717 0.542
F 0.079 0.194 0.079
F 0.162 0.180 0.336
F 0.949 0.062 0.598
F 0.414 0.242 0.765
F 0.555 0.240 0.223
F 0.703 0.006 0.115
F 0.214 0.479 0.461
F 0.370 0.463 0.677
F 0.317 0.476 0.231
F 0.914 0.176 0.843
F 0.893 0.283 0.505
F 0.835 0.381 0.740
F 0.362 0.204 0.539
Er has 7 O/F at 2.05–2.51 Å; Al has 4 to 6 O/F at 1.70–1.93 Å.
By those neighbours, the Er polyhedra share corners and edges with one another and form chains; the Al polyhedra share corners and edges with one another and form chains. All the bonds between cations and anions together form a three-dimensional network.

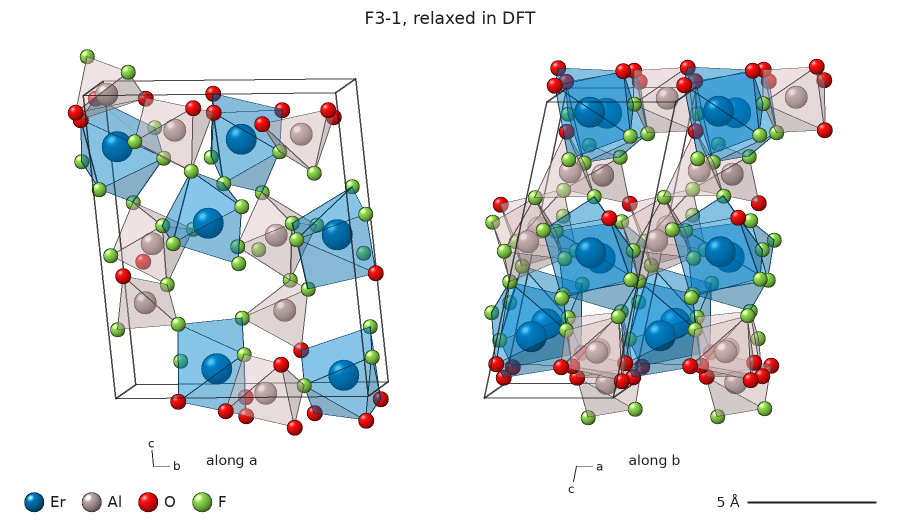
F3-1, relaxed in DFT, seen along a (left) and along b (right), with its conventional cell outlined. Polyhedra are drawn round Er and Al.

Volume 11.95 Å³/atom. Energy +17.4 meV/atom above DFT's lowest, where the learned potential had +8.8 above its own lowest of these.
On the final k-mesh, 5×3×2, the largest force is 0.041 eV/Å.
The gap is 6.11 eV, and direct to within 0.005 eV.
The valence top lies at k = (0.000, 0.000, 0.500) in the calculated cell's axes, and is 87% O p and 7% Er d. Its inverse masses along x, y and z are 1.14, 0.09 and 0.00 per electron mass.
The conduction bottom lies at k = (0.000, 0.000, 0.000) in the calculated cell's axes, and is 29% Er s, 23% F s, 16% Al s, 13% Er d and 12% O s. Its inverse masses along x, y and z are 1.82, 1.75 and 1.75 per electron mass.
The relaxation and the bands in r²SCAN+rVV10 took 2493 s on 16 CPU cores (Intel(R) Xeon(R) Processor).
The density of states per eV and atom, smeared by 0.1 eV, against the energy in eV from the valence top. An orbital's share counts only what lies in the atoms' spheres. Energies with no states are left out. Columns: total, O p, F p, Er d.
-7.2: 0.01 0.00 0.01 0.00
-7.0: 0.15 0.00 0.10 0.00
-6.8: 0.16 0.00 0.10 0.00
-6.6: 0.09 0.00 0.06 0.00
-6.4: 0.08 0.00 0.05 0.00
-6.2: 0.24 0.01 0.14 0.01
-6.0: 0.32 0.02 0.20 0.01
-5.8: 0.29 0.02 0.17 0.01
-5.6: 0.41 0.02 0.26 0.02
-5.4: 0.54 0.02 0.36 0.02
-5.2: 0.74 0.02 0.49 0.03
-5.0: 0.83 0.03 0.55 0.04
-4.8: 0.81 0.04 0.53 0.03
-4.6: 0.87 0.04 0.57 0.04
-4.4: 0.89 0.05 0.59 0.04
-4.2: 0.87 0.05 0.58 0.03
-4.0: 0.88 0.05 0.59 0.04
-3.8: 0.99 0.06 0.68 0.04
-3.6: 1.03 0.06 0.72 0.04
-3.4: 0.92 0.06 0.64 0.03
-3.2: 1.00 0.07 0.71 0.02
-3.0: 1.05 0.07 0.76 0.02
-2.8: 1.00 0.08 0.72 0.02
-2.6: 1.14 0.10 0.83 0.02
-2.4: 0.92 0.10 0.64 0.02
-2.2: 0.72 0.08 0.50 0.01
-2.0: 0.56 0.09 0.36 0.01
-1.8: 0.40 0.11 0.20 0.01
-1.6: 0.43 0.20 0.11 0.02
-1.4: 0.65 0.35 0.12 0.03
-1.2: 0.46 0.26 0.07 0.02
-1.0: 0.35 0.21 0.05 0.02
-0.8: 0.42 0.27 0.04 0.02
-0.6: 0.51 0.32 0.05 0.02
-0.4: 0.31 0.21 0.02 0.01
-0.2: 0.13 0.09 0.00 0.01
0.0: 0.05 0.04 0.00 0.00
6.2: 0.01 0.00 0.00 0.00
6.4: 0.02 0.00 0.00 0.00
6.6: 0.04 0.00 0.00 0.01
6.8: 0.07 0.00 0.00 0.02
7.0: 0.14 0.00 0.01 0.07
7.2: 0.30 0.01 0.02 0.18
7.4: 0.39 0.01 0.02 0.23
7.6: 0.43 0.01 0.02 0.28
7.8: 0.45 0.01 0.02 0.29
8.0: 0.54 0.01 0.03 0.34
8.2: 0.45 0.01 0.02 0.27
8.4: 0.36 0.01 0.02 0.20
8.6: 0.34 0.01 0.02 0.18
8.8: 0.33 0.01 0.02 0.18
9.0: 0.33 0.01 0.02 0.18
9.2: 0.37 0.01 0.02 0.20
9.4: 0.37 0.01 0.02 0.20
9.6: 0.42 0.01 0.03 0.22
9.8: 0.42 0.01 0.03 0.22
10.0: 0.38 0.01 0.03 0.18
10.2: 0.38 0.01 0.03 0.18
10.4: 0.42 0.01 0.03 0.19
10.6: 0.35 0.01 0.03 0.15
10.8: 0.31 0.01 0.03 0.12
11.0: 0.28 0.01 0.03 0.09
11.2: 0.24 0.01 0.02 0.06
11.4: 0.25 0.01 0.03 0.06
11.6: 0.25 0.01 0.02 0.05
11.8: 0.27 0.01 0.03 0.05
12.0: 0.30 0.02 0.03 0.04
12.2: 0.26 0.02 0.02 0.03
12.4: 0.33 0.02 0.03 0.04
12.6: 0.31 0.02 0.03 0.04
12.8: 0.28 0.02 0.03 0.03

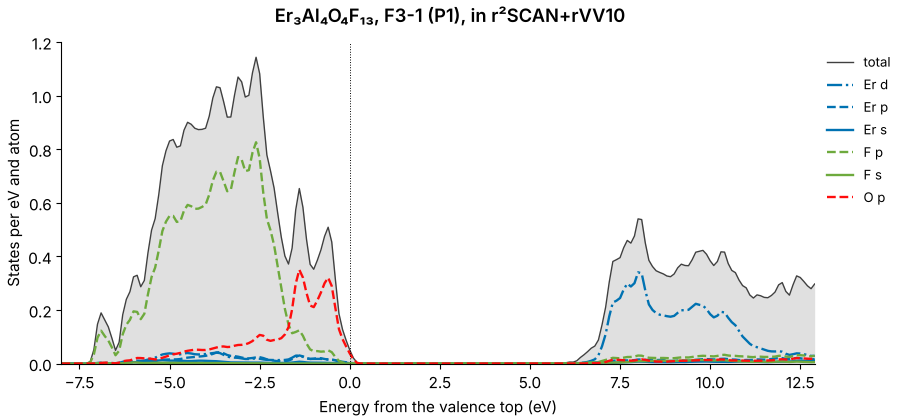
Density of states of F3-1, smeared by 0.1 eV. The gap on the k-mesh is 6.11 eV. The valence top has most weight on O p, and the conduction bottom on Er s. No bands along a path were calculated for this cell of 48 atoms.

F3-11, an ordering of polymorph F3, has 48 atoms in the cell that was calculated.
Relaxed:
P1; a 5.037, b 10.127, c 11.969, α 98.9, β 97.3, γ 95.1
Er 0.332 0.876 0.047
Er 0.176 0.541 0.780
Er 0.470 0.840 0.488
Er 0.342 0.362 0.034
Er 0.211 0.044 0.783
Er 0.546 0.388 0.510
Al 0.019 0.610 0.479
Al 0.296 0.658 0.249
Al 0.797 0.820 0.868
Al 0.920 0.620 0.013
Al 0.995 0.108 0.487
Al 0.229 0.156 0.249
Al 0.782 0.312 0.866
Al 0.893 0.127 0.009
O 0.016 0.968 0.953
O 0.162 0.710 0.124
O 0.052 0.711 0.904
O 0.171 0.687 0.375
O 0.653 0.245 0.987
O 0.149 0.208 0.122
O 0.020 0.467 0.945
O 0.058 0.206 0.895
F 0.505 0.922 0.879
F 0.900 0.543 0.609
F 0.677 0.761 0.008
F 0.588 0.764 0.292
F 0.671 0.543 0.081
F 0.149 0.962 0.442
F 0.416 0.939 0.653
F 0.703 0.527 0.405
F 0.286 0.992 0.214
F 0.904 0.864 0.744
F 0.847 0.755 0.521
F 0.553 0.683 0.800
F 0.315 0.676 0.581
F 0.495 0.428 0.872
F 0.985 0.146 0.334
F 0.986 0.081 0.631
F 0.547 0.186 0.770
F 0.487 0.262 0.328
F 0.678 0.036 0.091
F 0.165 0.454 0.444
F 0.391 0.439 0.662
F 0.676 0.015 0.442
F 0.296 0.487 0.202
F 0.855 0.261 0.517
F 0.883 0.365 0.740
F 0.320 0.200 0.520
Er has 7 O/F at 2.08–2.56 Å; Al has 4 to 6 O/F at 1.69–2.01 Å.
By those neighbours, the Er polyhedra share corners and edges with one another and form sheets; the Al polyhedra share corners and edges with one another and form chains. All the bonds between cations and anions together form a three-dimensional network.
Volume 12.39 Å³/atom. Energy +27.1 meV/atom above DFT's lowest, where the learned potential had +13.9 above its own lowest of these.
On the final k-mesh, 5×3×2, the largest force is 0.031 eV/Å.
The gap is 5.95 eV, and direct to within 0.005 eV.
The valence top lies at k = (0.000, 0.000, 0.500) in the calculated cell's axes, and is 86% O p, 5% Er d, 4% F p and 4% Er p. Its inverse masses along x, y and z are 0.43, 0.03 and 0.02 per electron mass.
The conduction bottom lies at k = (0.000, 0.000, 0.000) in the calculated cell's axes, and is 32% Er s, 22% F s, 16% O s, 16% Al s and 5% Er d. Its inverse masses along x, y and z are 1.89, 1.83 and 1.33 per electron mass.
The relaxation and the bands in r²SCAN+rVV10 took 2534 s on 16 CPU cores (AMD EPYC).

F3-38, an ordering of polymorph F3, has 48 atoms in the cell that was calculated.
Relaxed:
P1; a 5.048, b 9.980, c 11.957, α 95.9, β 101.5, γ 96.7
Er 0.327 0.859 0.036
Er 0.246 0.561 0.826
Er 0.573 0.901 0.508
Er 0.435 0.353 0.079
Er 0.202 0.031 0.783
Er 0.598 0.404 0.568
Al 0.028 0.614 0.490
Al 0.222 0.643 0.244
Al 0.738 0.817 0.860
Al 0.821 0.612 0.006
Al 0.024 0.127 0.467
Al 0.436 0.109 0.295
Al 0.727 0.316 0.871
Al 0.809 0.076 0.992
O 0.017 0.957 0.941
O 0.125 0.693 0.111
O 0.526 0.955 0.891
O 0.977 0.687 0.892
O 0.572 0.722 0.973
O 0.634 0.222 0.984
O 0.585 0.462 0.924
O 0.685 0.053 0.391
F 0.012 0.645 0.339
F 0.961 0.574 0.630
F 0.479 0.762 0.324
F 0.740 0.532 0.134
F 0.179 0.974 0.432
F 0.424 0.972 0.654
F 0.713 0.506 0.432
F 0.267 0.976 0.197
F 0.867 0.863 0.731
F 0.872 0.764 0.509
F 0.459 0.718 0.756
F 0.348 0.716 0.534
F 0.114 0.185 0.077
F 0.077 0.423 0.967
F 0.167 0.183 0.339
F 0.946 0.055 0.597
F 0.438 0.226 0.771
F 0.569 0.243 0.234
F 0.709 0.006 0.111
F 0.223 0.475 0.473
F 0.373 0.452 0.690
F 0.293 0.480 0.221
F 0.942 0.181 0.848
F 0.889 0.278 0.513
F 0.862 0.392 0.757
F 0.359 0.206 0.543
Er has 7 O/F at 2.06–2.55 Å (uncounted ones from 2.52); Al has 4 to 6 O/F at 1.70–2.02 Å.
By those neighbours, the Er polyhedra share corners and edges with one another and form chains; the Al polyhedra share corners and edges with one another and form chains. All the bonds between cations and anions together form a three-dimensional network.
Volume 12.11 Å³/atom. Energy +29.5 meV/atom above DFT's lowest, where the learned potential had +19.8 above its own lowest of these.
On the final k-mesh, 5×3×2, the largest force is 0.045 eV/Å.
The gap is 5.80 eV, and direct to within 0.005 eV.
The valence top lies at k = (0.000, 0.333, 0.500) in the calculated cell's axes, and is 84% O p, 7% Er p and 6% Er d. Its inverse masses along x, y and z are 1.26, 0.00 and 0.01 per electron mass.
The conduction bottom lies at k = (0.000, 0.000, 0.000) in the calculated cell's axes, and is 29% Er s, 23% F s, 16% Al s, 12% Er d and 11% O s. Its inverse masses along x, y and z are 1.79, 1.73 and 1.57 per electron mass.
The relaxation and the bands in r²SCAN+rVV10 took 20554 s on 16 CPU cores (AMD EPYC).

F3-4, an ordering of polymorph F3, has 48 atoms in the cell that was calculated.
Its relaxation, from the learned potential's structure, with the volume in Å³/atom, the pressure in GPa, the largest force in eV/Å and the energy in meV/atom above the last step's:
12.463 -1.21 0.340 +2.06
12.215 +0.24 0.334 +1.15
12.242 +0.07 0.019 0.00
Relaxed:
P1; a 5.026, b 5.040, c 12.037, α 100.3, β 99.4, γ 95.1
Er 0.264 0.650 0.962
Er 0.905 0.814 0.208
Er 0.242 0.430 0.472
Al 0.801 0.978 0.522
Al 0.693 0.740 0.753
Al 0.364 0.230 0.133
Al 0.742 0.106 0.991
O 0.053 0.985 0.053
O 0.574 0.834 0.877
O 0.571 0.953 0.105
O 0.507 0.351 0.014
F 0.127 0.504 0.122
F 0.716 0.974 0.666
F 0.894 0.058 0.386
F 0.485 0.490 0.659
F 0.922 0.301 0.907
F 0.102 0.818 0.556
F 0.117 0.622 0.337
F 0.975 0.304 0.582
F 0.021 0.685 0.790
F 0.255 0.145 0.264
F 0.490 0.106 0.480
F 0.611 0.484 0.231
F 0.632 0.646 0.467
Er has 7 O/F at 2.07–2.41 Å; Al has 4 to 6 O/F at 1.68–1.97 Å.
By those neighbours, the Er polyhedra share corners and edges with one another and form sheets; the Al polyhedra share corners and edges with one another and form chains. All the bonds between cations and anions together form a three-dimensional network.

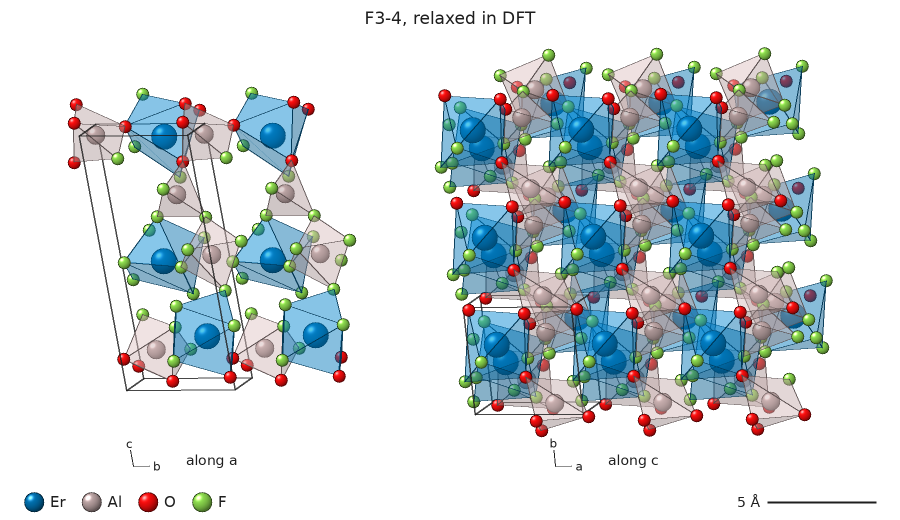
F3-4, relaxed in DFT, seen along a (left) and along c (right), with its conventional cell outlined. Polyhedra are drawn round Er and Al.

Volume 12.24 Å³/atom. Energy +22.2 meV/atom above DFT's lowest, where the learned potential had +9.9 above its own lowest of these.
On the final k-mesh, 5×3×2, the largest force is 0.020 eV/Å.
The gap is 5.82 eV, and direct to within 0.005 eV.
The valence top lies at k = (0.000, 0.000, 0.500) in the calculated cell's axes, and is 90% O p, 5% F p and 3% Er d. Its inverse masses along x, y and z are 0.07, 0.33 and 0.00 per electron mass.
The conduction bottom lies at k = (0.000, 0.000, 0.000) in the calculated cell's axes, and is 31% Er s, 22% F s, 16% Al s, 15% O s and 8% Er d. Its inverse masses along x, y and z are 1.83, 1.77 and 1.57 per electron mass.
The relaxation and the bands in r²SCAN+rVV10 took 3912 s on 16 CPU cores (Intel(R) Xeon(R) Processor @ 2.80GHz).
The density of states per eV and atom, smeared by 0.1 eV, against the energy in eV from the valence top. An orbital's share counts only what lies in the atoms' spheres. Energies with no states are left out. Columns: total, O p, F p, Er d.
-7.4: 0.07 0.00 0.05 0.00
-7.2: 0.32 0.00 0.21 0.00
-7.0: 0.03 0.00 0.02 0.00
-6.6: 0.04 0.00 0.03 0.00
-6.4: 0.31 0.01 0.20 0.01
-6.2: 0.34 0.01 0.21 0.01
-6.0: 0.21 0.01 0.14 0.01
-5.8: 0.34 0.01 0.23 0.01
-5.6: 0.47 0.02 0.31 0.02
-5.4: 0.80 0.02 0.53 0.03
-5.2: 0.77 0.03 0.51 0.03
-5.0: 0.88 0.04 0.58 0.04
-4.8: 0.80 0.03 0.54 0.03
-4.6: 0.82 0.03 0.56 0.03
-4.4: 0.73 0.05 0.48 0.03
-4.2: 0.85 0.06 0.55 0.04
-4.0: 0.99 0.07 0.66 0.04
-3.8: 0.92 0.06 0.62 0.03
-3.6: 0.89 0.06 0.62 0.02
-3.4: 1.01 0.07 0.70 0.03
-3.2: 1.05 0.08 0.73 0.03
-3.0: 1.08 0.08 0.78 0.02
-2.8: 1.15 0.07 0.85 0.02
-2.6: 0.82 0.09 0.57 0.01
-2.4: 0.75 0.07 0.54 0.01
-2.2: 0.85 0.14 0.54 0.02
-2.0: 0.81 0.18 0.46 0.02
-1.8: 0.39 0.18 0.11 0.02
-1.6: 0.38 0.20 0.08 0.02
-1.4: 0.49 0.27 0.08 0.02
-1.2: 0.39 0.23 0.05 0.02
-1.0: 0.25 0.16 0.02 0.01
-0.8: 0.28 0.18 0.02 0.01
-0.6: 0.23 0.15 0.01 0.01
-0.4: 0.28 0.19 0.01 0.01
-0.2: 0.30 0.20 0.01 0.01
0.0: 0.18 0.13 0.01 0.00
0.2: 0.01 0.01 0.00 0.00
5.8: 0.01 0.00 0.00 0.00
6.0: 0.01 0.00 0.00 0.00
6.2: 0.03 0.00 0.00 0.00
6.4: 0.04 0.00 0.00 0.00
6.6: 0.04 0.00 0.00 0.00
6.8: 0.05 0.00 0.00 0.01
7.0: 0.19 0.01 0.01 0.08
7.2: 0.55 0.02 0.03 0.32
7.4: 0.50 0.02 0.02 0.29
7.6: 0.50 0.01 0.03 0.32
7.8: 0.51 0.01 0.03 0.31
8.0: 0.44 0.01 0.02 0.27
8.2: 0.43 0.01 0.03 0.27
8.4: 0.34 0.01 0.02 0.19
8.6: 0.39 0.01 0.02 0.22
8.8: 0.24 0.01 0.02 0.13
9.0: 0.41 0.01 0.03 0.22
9.2: 0.35 0.01 0.02 0.18
9.4: 0.42 0.01 0.03 0.22
9.6: 0.38 0.01 0.02 0.20
9.8: 0.40 0.01 0.03 0.20
10.0: 0.33 0.01 0.02 0.15
10.2: 0.35 0.01 0.03 0.14
10.4: 0.35 0.01 0.03 0.15
10.6: 0.41 0.02 0.04 0.16
10.8: 0.33 0.01 0.03 0.11
11.0: 0.30 0.01 0.03 0.09
11.2: 0.31 0.01 0.03 0.08
11.4: 0.30 0.02 0.03 0.07
11.6: 0.29 0.02 0.03 0.06
11.8: 0.25 0.01 0.02 0.04
12.0: 0.26 0.01 0.03 0.03
12.2: 0.30 0.02 0.03 0.04
12.4: 0.28 0.02 0.03 0.04
12.6: 0.27 0.01 0.03 0.03

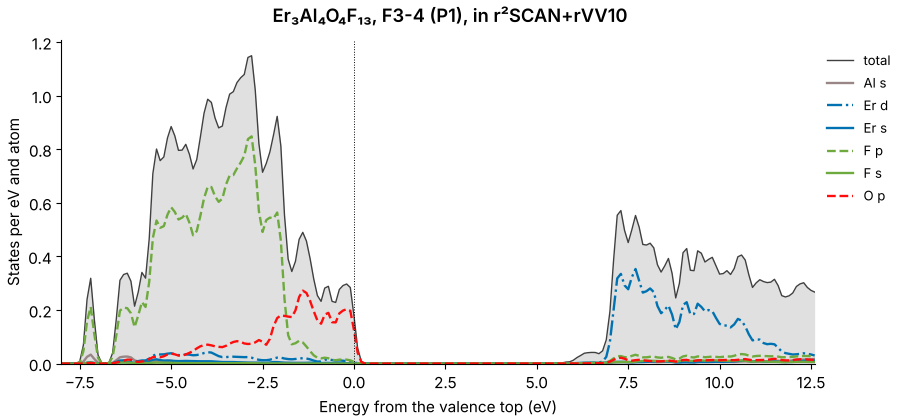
Density of states of F3-4, smeared by 0.1 eV. The gap on the k-mesh is 5.82 eV. The valence top has most weight on O p, and the conduction bottom on Er s. No bands along a path were calculated for this cell of 48 atoms.

S1, an ordered state, has 24 atoms in the cell that was calculated.
Its relaxation, from the learned potential's structure, with the volume in Å³/atom, the pressure in GPa, the largest force in eV/Å and the energy in meV/atom above the last step's:
11.317 -1.43 0.381 +2.12
11.109 +0.01 0.025 0.00
Relaxed:
P1; a 4.729, b 7.189, c 8.311, α 79.6, β 73.6, γ 87.9
Er 0.219 0.377 0.554
Er 0.690 0.814 0.169
Er 0.353 0.888 0.643
Al 0.699 0.489 0.876
Al 0.959 0.090 0.370
Al 0.200 0.138 0.963
Al 0.095 0.465 0.137
O 0.352 0.367 0.978
O 0.092 0.329 0.334
O 0.938 0.075 0.164
O 0.799 0.547 0.055
F 0.296 0.939 0.363
F 0.174 0.688 0.174
F 0.506 0.590 0.389
F 0.058 0.917 0.905
F 0.990 0.078 0.596
F 0.727 0.457 0.655
F 0.403 0.156 0.740
F 0.580 0.725 0.815
F 0.133 0.619 0.699
F 0.774 0.854 0.456
F 0.494 0.003 0.009
F 0.575 0.171 0.449
F 0.937 0.282 0.859
Er has 7 or 8 O/F at 2.10–2.49 Å; Al has 4 to 6 O/F at 1.75–1.94 Å.
By those neighbours, the Er polyhedra share corners and faces with one another and form sheets; the Al polyhedra share corners with one another and form chains. All the bonds between cations and anions together form a three-dimensional network.

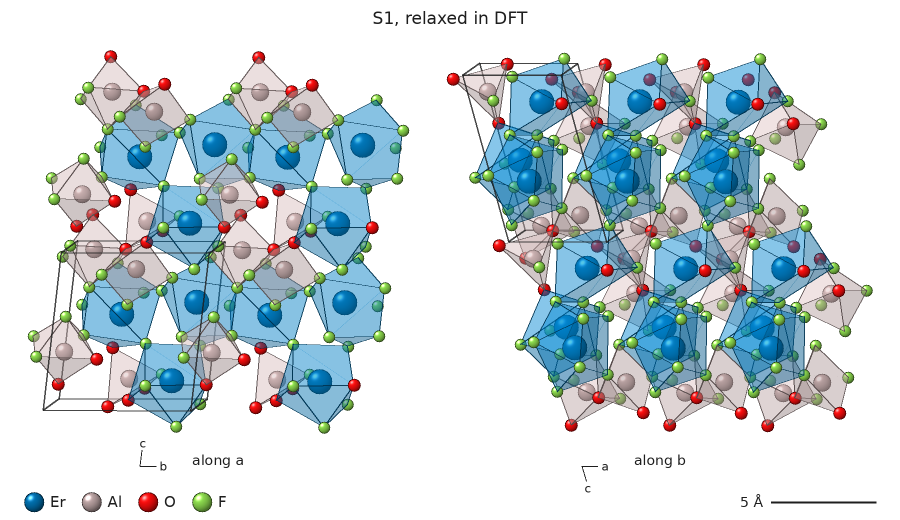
S1, relaxed in DFT, seen along a (left) and along b (right), with its conventional cell outlined. Polyhedra are drawn round Er and Al.

Volume 11.11 Å³/atom. Energy 0.0 meV/atom above DFT's lowest, where the learned potential had 0.0 above its own lowest of these.
On the final k-mesh, 5×4×3, the largest force is 0.024 eV/Å.
The gap is 6.29 eV, and the smallest direct one 6.31 eV.
The valence top lies at X, and is 90% O p and 8% F p. Its inverse masses along x, y and z are 0.32, 0.06 and 0.13 per electron mass.
The conduction bottom lies at Γ, and is 28% Er s, 28% Er d, 17% F s, 12% Al s and 10% O s. Its inverse masses along x, y and z are 1.70, 1.68 and 1.64 per electron mass.
The relaxation and the bands in r²SCAN+rVV10 took 771 s on 16 CPU cores (Intel(R) Xeon(R) Processor).
The bands nearest the valence top, in eV from it:
Γ: -1.95 -1.71 -1.46 -1.09 -0.78 -0.62 -0.32 -0.02 6.29 6.94 7.42 7.49 7.81 7.92 8.16 8.21
X: -2.05 -1.73 -1.40 -1.06 -0.88 -0.66 -0.31 0.00 6.73 7.36 7.37 7.60 7.72 7.93 8.05 8.20
Y: -1.96 -1.81 -1.52 -1.11 -0.72 -0.47 -0.41 -0.34 6.77 7.38 7.63 7.66 7.93 8.04 8.30 8.54
Z: -2.07 -1.77 -1.50 -1.10 -0.80 -0.65 -0.31 -0.05 6.75 7.17 7.33 7.52 7.80 7.84 8.12 8.20
R_2: -2.00 -1.82 -1.52 -0.99 -0.85 -0.48 -0.37 -0.29 6.80 7.58 7.60 7.82 7.91 8.04 8.21 8.45
T_2: -2.01 -1.82 -1.57 -1.10 -0.70 -0.45 -0.36 -0.34 6.78 7.44 7.64 7.68 7.93 7.97 8.45 8.61
U_2: -2.04 -1.75 -1.46 -1.02 -0.84 -0.71 -0.29 -0.03 6.75 7.30 7.61 7.72 7.76 7.90 8.14 8.24
V_2: -1.97 -1.82 -1.49 -0.98 -0.85 -0.52 -0.42 -0.30 6.81 7.57 7.64 7.72 7.94 8.14 8.18 8.33
0.1 of the way from Γ to X: -1.95 -1.71 -1.46 -1.09 -0.78 -0.62 -0.32 -0.02 6.30 6.94 7.42 7.49 7.81 7.92 8.16 8.22
0.2 of the way from Γ to X: -1.96 -1.71 -1.45 -1.08 -0.79 -0.63 -0.32 -0.02 6.34 6.95 7.42 7.49 7.80 7.93 8.15 8.22
0.3 of the way from Γ to X: -1.96 -1.71 -1.44 -1.08 -0.80 -0.63 -0.32 -0.01 6.40 6.95 7.42 7.50 7.78 7.94 8.14 8.24
0.4 of the way from Γ to X: -1.98 -1.72 -1.43 -1.08 -0.81 -0.64 -0.32 -0.01 6.47 6.97 7.42 7.51 7.77 7.94 8.14 8.25
0.5 of the way from Γ to X: -1.99 -1.72 -1.42 -1.07 -0.83 -0.65 -0.32 -0.01 6.56 7.00 7.42 7.53 7.76 7.94 8.13 8.27
0.6 of the way from Γ to X: -2.01 -1.72 -1.41 -1.07 -0.85 -0.65 -0.32 -0.01 6.63 7.05 7.41 7.55 7.75 7.94 8.12 8.27
0.7 of the way from Γ to X: -2.02 -1.73 -1.41 -1.06 -0.86 -0.66 -0.31 0.00 6.68 7.12 7.41 7.57 7.74 7.93 8.11 8.26
0.8 of the way from Γ to X: -2.04 -1.73 -1.40 -1.06 -0.87 -0.66 -0.31 0.00 6.71 7.22 7.40 7.59 7.73 7.93 8.09 8.24
0.9 of the way from Γ to X: -2.05 -1.73 -1.40 -1.06 -0.88 -0.66 -0.31 0.00 6.73 7.31 7.39 7.60 7.72 7.92 8.07 8.21
0.1 of the way from Y to Γ: -1.96 -1.81 -1.52 -1.11 -0.72 -0.50 -0.39 -0.33 6.77 7.38 7.63 7.65 7.93 8.04 8.29 8.53
0.2 of the way from Y to Γ: -1.98 -1.80 -1.51 -1.11 -0.72 -0.55 -0.37 -0.30 6.77 7.37 7.61 7.63 7.93 8.04 8.23 8.50
0.3 of the way from Y to Γ: -2.00 -1.80 -1.50 -1.11 -0.72 -0.60 -0.36 -0.25 6.77 7.34 7.56 7.62 7.92 8.03 8.14 8.46
0.4 of the way from Y to Γ: -2.02 -1.79 -1.48 -1.11 -0.72 -0.64 -0.36 -0.20 6.76 7.28 7.51 7.59 7.88 7.99 8.11 8.42
0.5 of the way from Y to Γ: -2.02 -1.78 -1.47 -1.11 -0.73 -0.66 -0.35 -0.15 6.73 7.16 7.47 7.55 7.83 7.96 8.12 8.38
0.6 of the way from Y to Γ: -2.00 -1.77 -1.46 -1.10 -0.75 -0.66 -0.34 -0.11 6.65 7.04 7.46 7.51 7.82 7.95 8.13 8.33
0.7 of the way from Y to Γ: -1.98 -1.75 -1.46 -1.10 -0.76 -0.65 -0.34 -0.07 6.53 6.98 7.45 7.49 7.81 7.93 8.14 8.28
0.8 of the way from Y to Γ: -1.96 -1.73 -1.46 -1.09 -0.77 -0.64 -0.33 -0.04 6.41 6.95 7.43 7.49 7.81 7.93 8.15 8.25
0.9 of the way from Y to Γ: -1.95 -1.71 -1.46 -1.09 -0.78 -0.63 -0.32 -0.03 6.32 6.95 7.42 7.49 7.81 7.92 8.15 8.22
0.1 of the way from Γ to Z: -1.95 -1.71 -1.46 -1.09 -0.78 -0.62 -0.32 -0.02 6.30 6.94 7.42 7.49 7.81 7.92 8.15 8.21
0.2 of the way from Γ to Z: -1.96 -1.71 -1.47 -1.09 -0.78 -0.63 -0.32 -0.02 6.33 6.95 7.42 7.49 7.81 7.92 8.15 8.21
0.3 of the way from Γ to Z: -1.98 -1.72 -1.47 -1.09 -0.78 -0.63 -0.32 -0.03 6.38 6.95 7.42 7.50 7.81 7.93 8.14 8.21
0.4 of the way from Γ to Z: -2.00 -1.73 -1.47 -1.09 -0.78 -0.63 -0.32 -0.03 6.44 6.96 7.42 7.51 7.81 7.93 8.12 8.21
0.5 of the way from Γ to Z: -2.03 -1.74 -1.48 -1.10 -0.79 -0.64 -0.32 -0.03 6.51 6.97 7.42 7.51 7.80 7.93 8.11 8.21
0.6 of the way from Γ to Z: -2.06 -1.75 -1.49 -1.10 -0.79 -0.64 -0.31 -0.04 6.59 6.99 7.42 7.52 7.80 7.92 8.10 8.21
0.7 of the way from Γ to Z: -2.07 -1.76 -1.49 -1.10 -0.79 -0.65 -0.31 -0.04 6.66 7.03 7.41 7.52 7.80 7.90 8.10 8.20
0.8 of the way from Γ to Z: -2.07 -1.76 -1.50 -1.10 -0.80 -0.65 -0.31 -0.04 6.71 7.08 7.39 7.52 7.80 7.87 8.10 8.20
0.9 of the way from Γ to Z: -2.07 -1.76 -1.50 -1.10 -0.80 -0.65 -0.31 -0.04 6.74 7.14 7.35 7.52 7.79 7.85 8.11 8.20
0.1 of the way from R_2 to Γ: -1.99 -1.81 -1.52 -1.00 -0.84 -0.49 -0.36 -0.28 6.80 7.57 7.61 7.81 7.91 8.04 8.21 8.44
0.2 of the way from R_2 to Γ: -1.98 -1.79 -1.52 -1.02 -0.82 -0.52 -0.35 -0.26 6.79 7.53 7.61 7.79 7.89 8.05 8.21 8.41
0.3 of the way from R_2 to Γ: -1.98 -1.77 -1.52 -1.04 -0.80 -0.56 -0.34 -0.22 6.78 7.48 7.60 7.75 7.86 8.05 8.18 8.38
0.4 of the way from R_2 to Γ: -2.00 -1.75 -1.51 -1.07 -0.79 -0.59 -0.34 -0.17 6.77 7.41 7.57 7.69 7.84 8.04 8.10 8.34
0.5 of the way from R_2 to Γ: -2.02 -1.74 -1.50 -1.09 -0.78 -0.61 -0.34 -0.13 6.75 7.28 7.53 7.61 7.82 8.00 8.08 8.31
0.6 of the way from R_2 to Γ: -2.01 -1.73 -1.48 -1.10 -0.78 -0.62 -0.33 -0.10 6.70 7.11 7.49 7.55 7.82 7.97 8.08 8.30
0.7 of the way from R_2 to Γ: -1.99 -1.72 -1.47 -1.11 -0.78 -0.63 -0.33 -0.07 6.59 7.00 7.46 7.51 7.82 7.95 8.10 8.28
0.8 of the way from R_2 to Γ: -1.97 -1.71 -1.46 -1.10 -0.78 -0.63 -0.33 -0.04 6.44 6.96 7.44 7.49 7.82 7.93 8.12 8.26
0.9 of the way from R_2 to Γ: -1.95 -1.71 -1.46 -1.09 -0.78 -0.62 -0.32 -0.03 6.33 6.95 7.42 7.49 7.81 7.92 8.14 8.23
0.1 of the way from Γ to T_2: -1.95 -1.71 -1.46 -1.09 -0.77 -0.62 -0.32 -0.03 6.32 6.94 7.42 7.49 7.82 7.92 8.14 8.23
0.2 of the way from Γ to T_2: -1.97 -1.72 -1.47 -1.10 -0.77 -0.62 -0.33 -0.04 6.41 6.95 7.43 7.49 7.83 7.92 8.12 8.26
0.3 of the way from Γ to T_2: -2.00 -1.73 -1.47 -1.11 -0.76 -0.62 -0.34 -0.07 6.54 6.98 7.44 7.50 7.85 7.93 8.10 8.30
0.4 of the way from Γ to T_2: -2.02 -1.75 -1.48 -1.12 -0.74 -0.62 -0.34 -0.10 6.66 7.05 7.46 7.53 7.87 7.94 8.07 8.33
0.5 of the way from Γ to T_2: -2.03 -1.77 -1.50 -1.12 -0.73 -0.61 -0.35 -0.14 6.73 7.19 7.47 7.58 7.88 7.95 8.04 8.37
0.6 of the way from Γ to T_2: -2.02 -1.78 -1.52 -1.12 -0.71 -0.59 -0.35 -0.18 6.76 7.33 7.52 7.63 7.88 7.99 8.05 8.40
0.7 of the way from Γ to T_2: -2.01 -1.80 -1.54 -1.11 -0.71 -0.55 -0.36 -0.23 6.77 7.39 7.59 7.67 7.89 7.99 8.16 8.44
0.8 of the way from Γ to T_2: -2.01 -1.81 -1.56 -1.11 -0.70 -0.51 -0.36 -0.28 6.77 7.42 7.63 7.68 7.91 7.98 8.35 8.48
0.9 of the way from Γ to T_2: -2.01 -1.81 -1.57 -1.10 -0.70 -0.47 -0.36 -0.32 6.78 7.43 7.64 7.68 7.92 7.97 8.44 8.57
0.1 of the way from U_2 to Γ: -2.03 -1.75 -1.46 -1.02 -0.84 -0.71 -0.29 -0.03 6.75 7.30 7.60 7.70 7.75 7.92 8.14 8.23
0.2 of the way from U_2 to Γ: -2.03 -1.75 -1.45 -1.02 -0.84 -0.70 -0.29 -0.03 6.74 7.27 7.55 7.65 7.75 7.95 8.14 8.21
0.3 of the way from U_2 to Γ: -2.02 -1.75 -1.45 -1.04 -0.83 -0.69 -0.30 -0.03 6.72 7.21 7.49 7.61 7.75 7.96 8.15 8.19
0.4 of the way from U_2 to Γ: -2.01 -1.75 -1.45 -1.05 -0.83 -0.68 -0.30 -0.03 6.69 7.13 7.45 7.58 7.75 7.96 8.15 8.19
0.5 of the way from U_2 to Γ: -2.00 -1.75 -1.44 -1.06 -0.82 -0.67 -0.30 -0.03 6.63 7.04 7.44 7.55 7.76 7.96 8.14 8.20
0.6 of the way from U_2 to Γ: -1.98 -1.74 -1.44 -1.07 -0.81 -0.66 -0.31 -0.02 6.54 6.99 7.43 7.52 7.77 7.96 8.14 8.21
0.7 of the way from U_2 to Γ: -1.97 -1.73 -1.45 -1.08 -0.80 -0.64 -0.32 -0.02 6.44 6.96 7.43 7.51 7.79 7.95 8.14 8.21
0.8 of the way from U_2 to Γ: -1.96 -1.72 -1.45 -1.08 -0.79 -0.63 -0.32 -0.02 6.36 6.95 7.42 7.50 7.80 7.93 8.15 8.21
0.9 of the way from U_2 to Γ: -1.95 -1.71 -1.46 -1.09 -0.78 -0.63 -0.32 -0.02 6.31 6.94 7.42 7.49 7.81 7.92 8.15 8.21
0.1 of the way from Γ to V_2: -1.95 -1.71 -1.46 -1.09 -0.78 -0.63 -0.32 -0.03 6.33 6.95 7.42 7.49 7.81 7.92 8.15 8.22
0.2 of the way from Γ to V_2: -1.97 -1.74 -1.44 -1.08 -0.78 -0.64 -0.33 -0.04 6.45 6.96 7.44 7.49 7.80 7.93 8.15 8.26
0.3 of the way from Γ to V_2: -1.99 -1.76 -1.43 -1.07 -0.78 -0.66 -0.34 -0.07 6.60 7.02 7.47 7.49 7.80 7.95 8.14 8.30
0.4 of the way from Γ to V_2: -2.02 -1.78 -1.43 -1.05 -0.79 -0.67 -0.34 -0.10 6.71 7.15 7.49 7.53 7.80 7.95 8.14 8.35
0.5 of the way from Γ to V_2: -2.02 -1.80 -1.44 -1.03 -0.81 -0.66 -0.35 -0.14 6.76 7.33 7.51 7.59 7.83 7.96 8.13 8.40
0.6 of the way from Γ to V_2: -2.02 -1.81 -1.45 -1.01 -0.82 -0.65 -0.36 -0.18 6.78 7.44 7.56 7.66 7.89 7.98 8.13 8.45
0.7 of the way from Γ to V_2: -2.00 -1.82 -1.47 -0.99 -0.84 -0.62 -0.37 -0.23 6.79 7.50 7.60 7.69 7.92 8.05 8.14 8.44
0.8 of the way from Γ to V_2: -1.99 -1.82 -1.48 -0.98 -0.85 -0.58 -0.38 -0.27 6.80 7.53 7.63 7.71 7.93 8.10 8.16 8.39
0.9 of the way from Γ to V_2: -1.98 -1.82 -1.49 -0.98 -0.85 -0.54 -0.41 -0.29 6.81 7.56 7.64 7.72 7.93 8.13 8.18 8.34
The density of states per eV and atom, smeared by 0.1 eV, against the energy in eV from the valence top. An orbital's share counts only what lies in the atoms' spheres. Energies with no states are left out. Columns: total, O p, F p, Er d.
-7.2: 0.20 0.01 0.12 0.00
-7.0: 0.21 0.01 0.13 0.00
-6.8: 0.06 0.00 0.04 0.00
-6.6: 0.28 0.01 0.17 0.01
-6.4: 0.20 0.01 0.12 0.01
-6.2: 0.29 0.01 0.18 0.01
-6.0: 0.23 0.01 0.15 0.01
-5.8: 0.51 0.02 0.32 0.03
-5.6: 0.74 0.03 0.47 0.04
-5.4: 0.69 0.03 0.44 0.03
-5.2: 0.71 0.03 0.47 0.03
-5.0: 0.75 0.03 0.49 0.04
-4.8: 0.74 0.03 0.49 0.03
-4.6: 0.82 0.04 0.55 0.04
-4.4: 0.93 0.04 0.64 0.04
-4.2: 0.85 0.03 0.60 0.03
-4.0: 0.85 0.03 0.61 0.03
-3.8: 0.94 0.04 0.68 0.03
-3.6: 0.95 0.05 0.68 0.03
-3.4: 1.02 0.07 0.72 0.03
-3.2: 0.98 0.06 0.72 0.02
-3.0: 0.96 0.07 0.70 0.02
-2.8: 1.02 0.09 0.72 0.02
-2.6: 0.87 0.10 0.60 0.01
-2.4: 0.94 0.14 0.62 0.01
-2.2: 0.93 0.23 0.51 0.01
-2.0: 0.68 0.22 0.31 0.01
-1.8: 0.36 0.18 0.09 0.01
-1.6: 0.25 0.13 0.05 0.01
-1.4: 0.23 0.13 0.04 0.01
-1.2: 0.14 0.09 0.02 0.01
-1.0: 0.32 0.19 0.03 0.01
-0.8: 0.40 0.26 0.03 0.02
-0.6: 0.35 0.23 0.03 0.01
-0.4: 0.40 0.26 0.03 0.01
-0.2: 0.32 0.21 0.02 0.00
0.0: 0.14 0.10 0.01 0.00
0.2: 0.01 0.00 0.00 0.00
6.4: 0.01 0.00 0.00 0.00
6.6: 0.11 0.00 0.01 0.07
6.8: 0.28 0.00 0.02 0.20
7.0: 0.07 0.00 0.00 0.04
7.2: 0.11 0.00 0.01 0.05
7.4: 0.36 0.00 0.02 0.24
7.6: 0.60 0.01 0.03 0.41
7.8: 0.49 0.01 0.03 0.35
8.0: 0.53 0.01 0.03 0.36
8.2: 0.45 0.01 0.03 0.28
8.4: 0.37 0.01 0.03 0.24
8.6: 0.48 0.01 0.03 0.30
8.8: 0.52 0.01 0.04 0.32
9.0: 0.53 0.01 0.03 0.33
9.2: 0.41 0.01 0.03 0.24
9.4: 0.39 0.01 0.03 0.23
9.6: 0.46 0.01 0.04 0.28
9.8: 0.38 0.01 0.03 0.20
10.0: 0.26 0.01 0.02 0.12
10.2: 0.26 0.01 0.03 0.11
10.4: 0.22 0.01 0.02 0.07
10.6: 0.23 0.02 0.02 0.06
10.8: 0.27 0.02 0.02 0.05
11.0: 0.27 0.02 0.03 0.04
11.2: 0.21 0.01 0.02 0.03
11.4: 0.19 0.01 0.02 0.02
11.6: 0.26 0.02 0.03 0.03
11.8: 0.25 0.01 0.03 0.02
12.0: 0.26 0.01 0.03 0.02
12.2: 0.27 0.01 0.03 0.02
12.4: 0.33 0.02 0.03 0.02
12.6: 0.23 0.01 0.03 0.01
12.8: 0.26 0.01 0.03 0.02
13.0: 0.28 0.01 0.03 0.02
13.2: 0.32 0.02 0.03 0.02
13.4: 0.33 0.02 0.03 0.02
13.6: 0.36 0.02 0.04 0.02
13.8: 0.36 0.02 0.04 0.02
14.0: 0.35 0.02 0.03 0.02

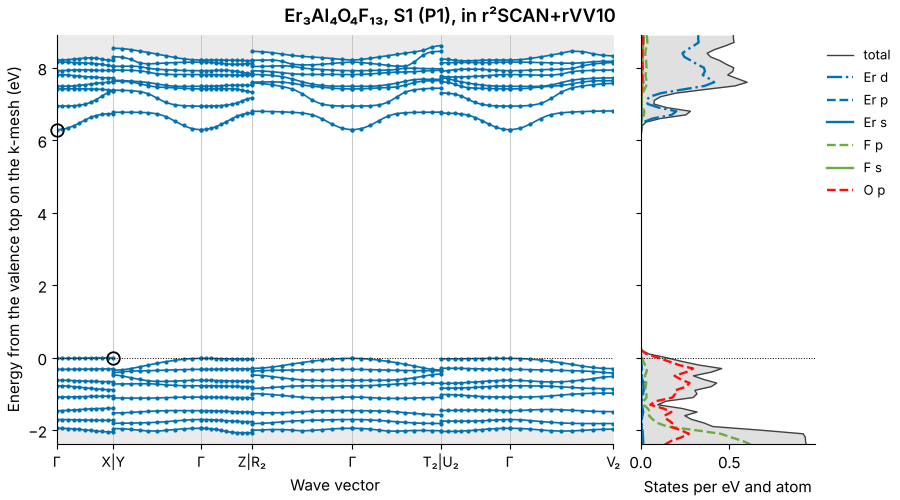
Bands and density of states of S1, in its cell of 24 atoms. The gap is 6.29 eV and indirect. The valence top lies at X with most weight on O p, and the conduction bottom at Γ with most on Er s. Dots are calculated levels and lines join them in order of energy; only 16 bands round the valence top were kept, and any others lie in the grey areas. Rings mark the band edges.

S10, an ordered state, has 48 atoms in the cell that was calculated.
Its relaxation, from the learned potential's structure, with the volume in Å³/atom, the pressure in GPa, the largest force in eV/Å and the energy in meV/atom above the last step's:
12.705 -1.23 0.337 +3.23
12.472 -0.24 0.337 +1.98
12.321 +0.09 0.073 +0.71
12.354 -0.12 0.044 +0.65
12.347 -0.09 0.043 +0.62
12.333 -0.09 0.050 +0.58
12.282 -0.13 0.259 +0.38
12.218 +0.07 0.346 +0.91
12.258 0.00 0.144 +0.16
12.256 -0.06 0.060 +0.04
12.262 -0.05 0.076 +0.04
12.256 -0.05 0.027 0.00
Relaxed:
P1; a 4.967, b 9.983, c 12.108, α 84.3, β 81.6, γ 83.7
Er 0.112 0.636 0.955
Er 0.576 0.807 0.545
Er 0.490 0.619 0.183
Er 0.064 0.138 0.958
Er 0.577 0.308 0.544
Er 0.535 0.112 0.188
Al 0.054 0.885 0.143
Al 0.661 0.554 0.754
Al 0.064 0.584 0.467
Al 0.539 0.912 0.993
Al 0.992 0.392 0.144
Al 0.629 0.055 0.752
Al 0.069 0.082 0.470
Al 0.593 0.404 0.996
O 0.283 0.017 0.096
O 0.467 0.517 0.883
O 0.318 0.777 0.042
O 0.803 0.518 0.048
O 0.290 0.484 0.096
O 0.425 0.014 0.878
O 0.807 0.984 0.050
O 0.792 0.269 0.100
F 0.683 0.906 0.688
F 0.809 0.698 0.407
F 0.786 0.464 0.257
F 0.429 0.687 0.707
F 0.795 0.801 0.917
F 0.258 0.722 0.481
F 0.265 0.541 0.341
F 0.858 0.631 0.603
F 0.957 0.590 0.798
F 0.257 0.800 0.248
F 0.854 0.450 0.470
F 0.846 0.741 0.154
F 0.282 0.980 0.560
F 0.681 0.408 0.686
F 0.810 0.193 0.408
F 0.838 0.968 0.255
F 0.408 0.189 0.703
F 0.863 0.330 0.892
F 0.249 0.226 0.483
F 0.302 0.042 0.351
F 0.849 0.130 0.605
F 0.915 0.087 0.806
F 0.195 0.269 0.222
F 0.864 0.946 0.472
F 0.379 0.266 0.990
F 0.282 0.478 0.552
Er has 6 or 7 O/F at 2.12–2.42 Å; Al has 4 to 6 O/F at 1.72–2.03 Å (uncounted ones from 2.06).
By those neighbours, the Er polyhedra share corners and edges with one another and form isolated groups and chains; the Al polyhedra share corners and edges with one another and form isolated groups and chains. All the bonds between cations and anions together form a three-dimensional network.

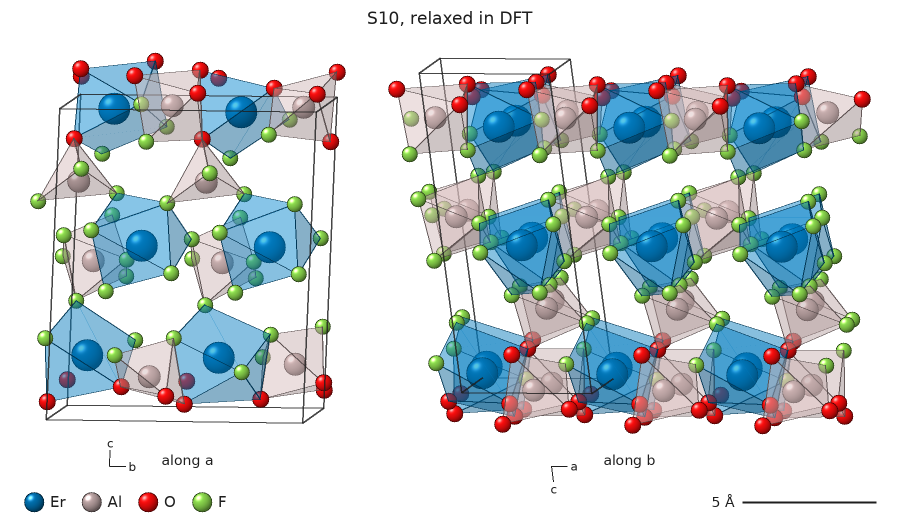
S10, relaxed in DFT, seen along a (left) and along b (right), with its conventional cell outlined. Polyhedra are drawn round Er and Al.

Volume 12.26 Å³/atom. Energy +16.3 meV/atom above DFT's lowest, where the learned potential had +5.6 above its own lowest of these.
On the final k-mesh, 5×3×2, the largest force is 0.028 eV/Å.
The gap is 5.96 eV, and direct.
The valence top lies at k = (0.000, 0.000, 0.000) in the calculated cell's axes, and is 90% O p, 4% Er d and 3% F p. Its inverse masses along x, y and z are 0.63, 0.19 and 0.01 per electron mass.
The conduction bottom lies at k = (0.000, 0.000, 0.000) in the calculated cell's axes, and is 33% Er s, 24% F s, 15% Al s, 12% O s and 10% Er d. Its inverse masses along x, y and z are 1.85, 1.82 and 1.78 per electron mass.
The relaxation and the bands in r²SCAN+rVV10 took 7324 s on 16 CPU cores (Intel(R) Xeon(R) Processor).
The density of states per eV and atom, smeared by 0.1 eV, against the energy in eV from the valence top. An orbital's share counts only what lies in the atoms' spheres. Energies with no states are left out. Columns: total, O p, F p, Er d.
-7.2: 0.18 0.00 0.11 0.01
-7.0: 0.23 0.00 0.15 0.01
-6.8: 0.01 0.00 0.01 0.00
-6.6: 0.02 0.00 0.01 0.00
-6.4: 0.22 0.00 0.14 0.01
-6.2: 0.17 0.00 0.11 0.01
-6.0: 0.17 0.02 0.09 0.01
-5.8: 0.46 0.02 0.29 0.03
-5.6: 0.70 0.02 0.47 0.04
-5.4: 0.57 0.02 0.38 0.03
-5.2: 0.63 0.02 0.42 0.03
-5.0: 0.77 0.03 0.52 0.03
-4.8: 0.75 0.03 0.50 0.03
-4.6: 0.80 0.04 0.53 0.03
-4.4: 0.88 0.05 0.57 0.03
-4.2: 0.97 0.07 0.63 0.04
-4.0: 0.95 0.06 0.63 0.03
-3.8: 0.90 0.06 0.61 0.02
-3.6: 0.96 0.06 0.66 0.02
-3.4: 1.06 0.06 0.76 0.03
-3.2: 1.18 0.06 0.86 0.02
-3.0: 1.22 0.07 0.91 0.02
-2.8: 1.24 0.07 0.93 0.02
-2.6: 1.04 0.07 0.78 0.02
-2.4: 0.89 0.09 0.64 0.01
-2.2: 0.49 0.08 0.31 0.01
-2.0: 0.13 0.06 0.04 0.01
-1.8: 0.41 0.20 0.09 0.02
-1.6: 0.39 0.20 0.08 0.02
-1.4: 0.43 0.23 0.07 0.02
-1.2: 0.60 0.34 0.09 0.03
-1.0: 0.45 0.26 0.06 0.02
-0.8: 0.30 0.19 0.03 0.02
-0.6: 0.43 0.28 0.03 0.02
-0.4: 0.38 0.25 0.02 0.01
-0.2: 0.19 0.13 0.01 0.01
0.0: 0.07 0.05 0.00 0.00
6.0: 0.01 0.00 0.00 0.00
6.2: 0.02 0.00 0.00 0.00
6.4: 0.03 0.00 0.00 0.00
6.6: 0.05 0.00 0.00 0.01
6.8: 0.06 0.00 0.00 0.01
7.0: 0.16 0.00 0.01 0.07
7.2: 0.53 0.01 0.03 0.33
7.4: 0.77 0.02 0.05 0.49
7.6: 0.39 0.01 0.02 0.23
7.8: 0.26 0.01 0.01 0.12
8.0: 0.29 0.01 0.01 0.16
8.2: 0.48 0.02 0.02 0.29
8.4: 0.53 0.02 0.03 0.30
8.6: 0.44 0.01 0.03 0.24
8.8: 0.30 0.01 0.02 0.15
9.0: 0.30 0.01 0.02 0.14
9.2: 0.37 0.01 0.02 0.20
9.4: 0.37 0.01 0.02 0.20
9.6: 0.35 0.01 0.02 0.18
9.8: 0.37 0.01 0.02 0.18
10.0: 0.33 0.01 0.02 0.15
10.2: 0.44 0.01 0.03 0.22
10.4: 0.40 0.01 0.03 0.19
10.6: 0.32 0.01 0.03 0.13
10.8: 0.31 0.01 0.03 0.11
11.0: 0.25 0.01 0.02 0.08
11.2: 0.28 0.01 0.02 0.08
11.4: 0.27 0.01 0.02 0.05
11.6: 0.25 0.01 0.02 0.04
11.8: 0.25 0.01 0.02 0.04
12.0: 0.28 0.02 0.03 0.04
12.2: 0.28 0.02 0.03 0.04
12.4: 0.31 0.02 0.03 0.04
12.6: 0.31 0.02 0.03 0.04

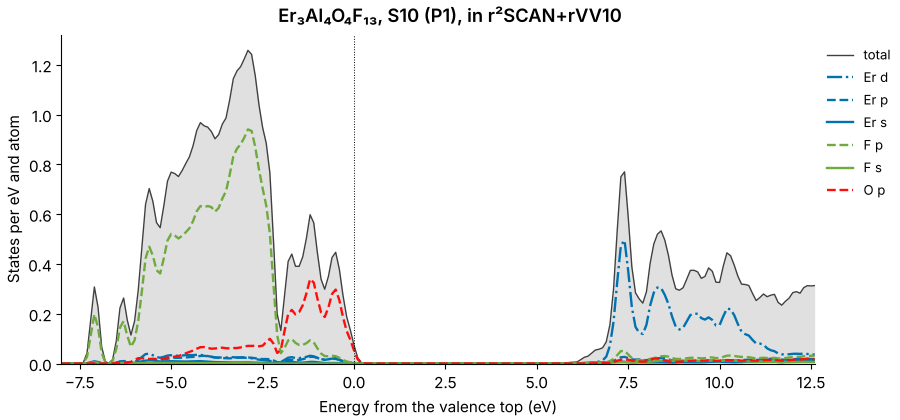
Density of states of S10, smeared by 0.1 eV. The gap on the k-mesh is 5.96 eV. The valence top has most weight on O p, and the conduction bottom on Er s. No bands along a path were calculated for this cell of 48 atoms.

S19, an ordered state, has 24 atoms in the cell that was calculated.
Its relaxation, from the learned potential's structure, with the volume in Å³/atom, the pressure in GPa, the largest force in eV/Å and the energy in meV/atom above the last step's:
12.678 -1.34 0.307 +2.13
12.425 +0.07 0.304 +0.97
12.423 +0.03 0.039 0.00
Relaxed:
P1; a 6.099, b 6.831, c 7.380, α 88.4, β 83.0, γ 77.7
Er 0.755 0.577 0.849
Er 0.953 0.049 0.891
Er 0.487 0.104 0.580
Al 0.297 0.672 0.578
Al 0.337 0.169 0.111
Al 0.103 0.989 0.391
Al 0.248 0.700 0.125
O 0.289 0.155 0.353
O 0.180 0.724 0.362
O 0.173 0.977 0.110
O 0.159 0.948 0.632
F 0.992 0.720 0.009
F 0.305 0.433 0.101
F 0.451 0.425 0.529
F 0.388 0.647 0.813
F 0.555 0.767 0.513
F 0.744 0.283 0.736
F 0.714 0.898 0.772
F 0.313 0.185 0.859
F 0.915 0.344 0.019
F 0.058 0.565 0.673
F 0.814 0.079 0.407
F 0.627 0.091 0.075
F 0.544 0.687 0.100
Er has 7 O/F at 2.12–2.44 Å; Al has 5 or 6 O/F at 1.73–2.07 Å.
By those neighbours, the Er polyhedra share corners and edges with one another and form sheets; the Al polyhedra share corners and edges with one another and form chains. All the bonds between cations and anions together form a three-dimensional network.

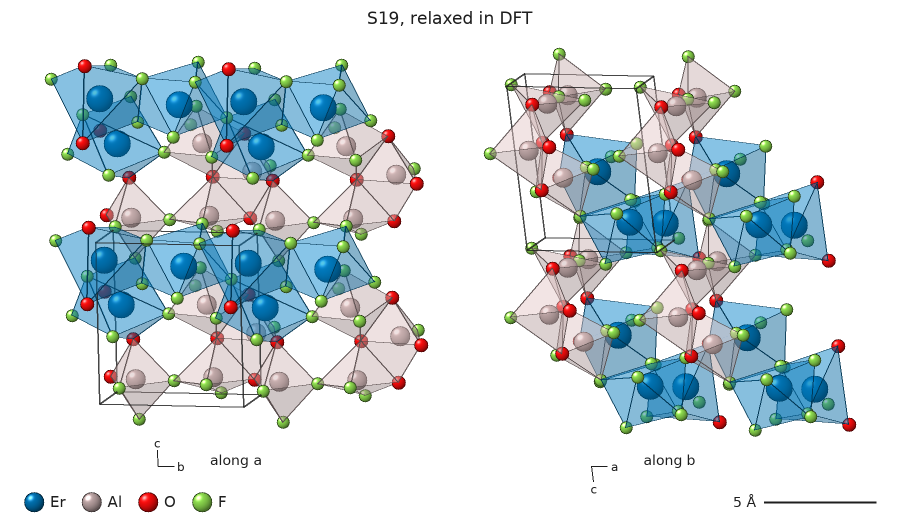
S19, relaxed in DFT, seen along a (left) and along b (right), with its conventional cell outlined. Polyhedra are drawn round Er and Al.

Volume 12.42 Å³/atom. Energy +15.2 meV/atom above DFT's lowest, where the learned potential had +10.2 above its own lowest of these.
On the final k-mesh, 4×4×3, the largest force is 0.040 eV/Å.
The gap is 6.48 eV, and the smallest direct one 6.50 eV.
The valence top lies at U, and is 79% O p, 10% F p, 5% Er p and 4% Er d. Its inverse masses along x, y and z are 0.06, 0.02 and 0.09 per electron mass.
The conduction bottom lies at Γ, and is 32% Er s, 25% F s, 17% Al s, 12% O s and 10% Er d. Its inverse masses along x, y and z are 1.87, 1.81 and 1.81 per electron mass.
The relaxation and the bands in r²SCAN+rVV10 took 1085 s on 16 CPU cores (AMD EPYC).
The bands nearest the valence top, in eV from it:
Γ: -1.37 -1.03 -0.79 -0.66 -0.55 -0.34 -0.16 -0.02 6.48 7.50 7.85 8.04 8.22 8.52 8.62 8.76
X: -1.37 -1.03 -0.82 -0.77 -0.58 -0.39 -0.15 -0.02 7.39 7.54 7.62 7.93 8.11 8.22 8.61 8.68
Y: -1.37 -0.97 -0.83 -0.71 -0.59 -0.38 -0.19 -0.05 7.38 7.64 7.76 7.87 8.16 8.21 8.55 8.72
Z: -1.39 -1.06 -0.78 -0.67 -0.62 -0.34 -0.16 -0.02 7.54 7.72 7.83 7.99 8.06 8.30 8.71 8.80
R: -1.33 -0.87 -0.82 -0.67 -0.60 -0.39 -0.17 0.00 7.51 7.77 7.87 8.01 8.30 8.48 8.65 8.85
T: -1.37 -0.95 -0.80 -0.71 -0.64 -0.38 -0.19 -0.04 7.50 7.71 7.88 8.02 8.18 8.36 8.73 8.91
U: -1.33 -0.99 -0.85 -0.72 -0.58 -0.38 -0.13 0.00 7.56 7.78 7.84 8.04 8.12 8.37 8.66 8.92
V: -1.35 -0.93 -0.83 -0.69 -0.59 -0.38 -0.18 -0.01 7.53 7.71 7.83 8.10 8.27 8.34 8.61 8.69
0.5 of the way from Γ to X: -1.37 -1.03 -0.81 -0.72 -0.56 -0.37 -0.16 -0.02 6.78 7.51 7.83 8.03 8.19 8.43 8.63 8.71
0.5 of the way from Y to Γ: -1.37 -1.01 -0.81 -0.69 -0.57 -0.36 -0.17 -0.04 6.83 7.52 7.83 7.98 8.19 8.43 8.65 8.74
0.5 of the way from Γ to Z: -1.39 -1.04 -0.78 -0.67 -0.59 -0.35 -0.16 -0.02 6.95 7.52 7.85 7.96 8.20 8.39 8.70 8.84
0.5 of the way from R to Γ: -1.36 -0.95 -0.80 -0.73 -0.58 -0.39 -0.15 -0.04 7.23 7.53 7.81 7.99 8.11 8.38 8.68 8.80
0.5 of the way from Γ to T: -1.38 -1.00 -0.79 -0.70 -0.59 -0.37 -0.17 -0.04 7.10 7.50 7.83 7.97 8.12 8.43 8.69 8.84
0.5 of the way from U to Γ: -1.39 -1.01 -0.82 -0.72 -0.57 -0.37 -0.14 -0.03 7.09 7.56 7.83 7.97 8.19 8.37 8.67 8.78
0.5 of the way from Γ to V: -1.35 -0.98 -0.81 -0.72 -0.58 -0.38 -0.17 -0.03 7.11 7.53 7.81 7.98 8.15 8.44 8.59 8.74
The density of states per eV and atom, smeared by 0.1 eV, against the energy in eV from the valence top. An orbital's share counts only what lies in the atoms' spheres. Energies with no states are left out. Columns: total, O p, F p, Er d.
-7.2: 0.07 0.00 0.04 0.00
-7.0: 0.31 0.01 0.19 0.00
-6.8: 0.04 0.00 0.03 0.00
-6.2: 0.02 0.00 0.01 0.00
-6.0: 0.20 0.02 0.11 0.01
-5.8: 0.31 0.02 0.18 0.01
-5.6: 0.26 0.02 0.16 0.01
-5.4: 0.32 0.02 0.20 0.01
-5.2: 0.47 0.03 0.30 0.02
-5.0: 0.64 0.03 0.41 0.03
-4.8: 0.83 0.04 0.54 0.04
-4.6: 0.88 0.04 0.58 0.05
-4.4: 0.83 0.04 0.55 0.05
-4.2: 0.80 0.03 0.54 0.04
-4.0: 0.75 0.05 0.49 0.03
-3.8: 0.88 0.07 0.57 0.03
-3.6: 0.92 0.07 0.60 0.04
-3.4: 1.07 0.07 0.72 0.04
-3.2: 1.08 0.09 0.72 0.03
-3.0: 1.06 0.09 0.72 0.03
-2.8: 1.17 0.09 0.83 0.03
-2.6: 1.17 0.08 0.85 0.02
-2.4: 1.11 0.08 0.82 0.02
-2.2: 0.93 0.10 0.65 0.02
-2.0: 0.83 0.10 0.57 0.01
-1.8: 0.79 0.06 0.59 0.01
-1.6: 0.18 0.02 0.13 0.00
-1.4: 0.31 0.14 0.09 0.01
-1.2: 0.13 0.07 0.03 0.00
-1.0: 0.37 0.22 0.06 0.01
-0.8: 0.65 0.38 0.10 0.02
-0.6: 0.58 0.37 0.06 0.02
-0.4: 0.41 0.25 0.05 0.02
-0.2: 0.45 0.29 0.04 0.01
0.0: 0.41 0.27 0.03 0.01
0.2: 0.03 0.02 0.00 0.00
6.4: 0.01 0.00 0.00 0.00
6.8: 0.02 0.00 0.00 0.00
7.0: 0.04 0.00 0.00 0.00
7.2: 0.06 0.00 0.00 0.01
7.4: 0.23 0.01 0.01 0.12
7.6: 0.36 0.01 0.02 0.22
7.8: 0.49 0.00 0.04 0.32
8.0: 0.53 0.01 0.04 0.35
8.2: 0.41 0.01 0.02 0.26
8.4: 0.34 0.01 0.02 0.19
8.6: 0.36 0.01 0.02 0.22
8.8: 0.51 0.01 0.03 0.31
9.0: 0.44 0.01 0.03 0.25
9.2: 0.43 0.01 0.03 0.24
9.4: 0.42 0.01 0.03 0.23
9.6: 0.45 0.01 0.03 0.25
9.8: 0.40 0.01 0.03 0.22
10.0: 0.37 0.01 0.03 0.18
10.2: 0.37 0.01 0.03 0.17
10.4: 0.33 0.01 0.03 0.16
10.6: 0.43 0.01 0.04 0.20
10.8: 0.35 0.01 0.03 0.15
11.0: 0.33 0.01 0.03 0.11
11.2: 0.38 0.01 0.04 0.12
11.4: 0.33 0.01 0.03 0.09
11.6: 0.34 0.02 0.03 0.07
11.8: 0.35 0.02 0.03 0.05
12.0: 0.31 0.02 0.03 0.05
12.2: 0.29 0.02 0.03 0.04
12.4: 0.31 0.02 0.03 0.04
12.6: 0.33 0.02 0.03 0.03
12.8: 0.30 0.01 0.03 0.03
13.0: 0.27 0.01 0.03 0.02
13.2: 0.26 0.01 0.02 0.02

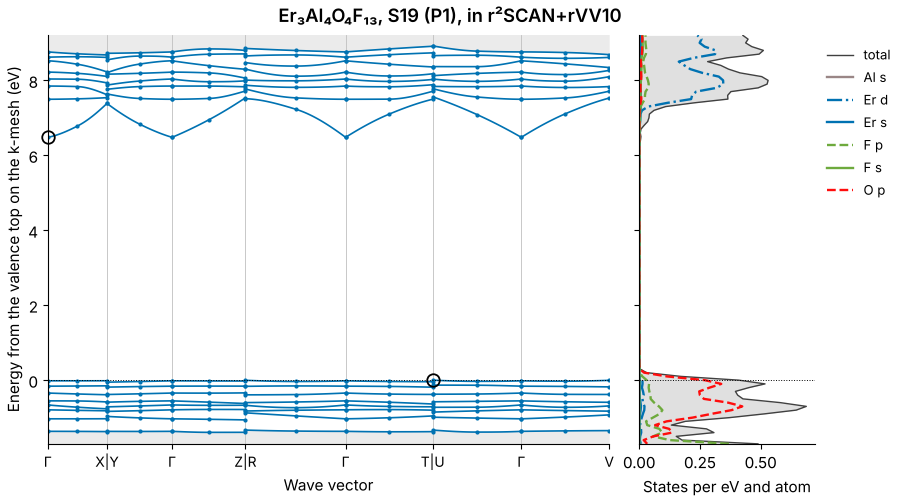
Bands and density of states of S19, in its cell of 24 atoms. The gap is 6.48 eV and indirect. The valence top lies at U with most weight on O p, and the conduction bottom at Γ with most on Er s. Dots are calculated levels and lines join them in order of energy; only 16 bands round the valence top were kept, and any others lie in the grey areas. Rings mark the band edges.

S2, an ordered state, has 48 atoms in the cell that was calculated.
Its relaxation, from the learned potential's structure, with the volume in Å³/atom, the pressure in GPa, the largest force in eV/Å and the energy in meV/atom above the last step's:
12.350 -1.23 0.342 +2.06
12.117 +0.08 0.336 +1.15
12.123 +0.02 0.034 0.00
Relaxed:
P1; a 5.048, b 9.768, c 12.140, α 93.0, β 101.3, γ 96.2
Er 0.060 0.331 0.038
Er 0.657 0.233 0.466
Er 0.397 0.309 0.801
Er 0.011 0.827 0.032
Er 0.666 0.732 0.470
Er 0.441 0.808 0.795
Al 0.961 0.046 0.850
Al 0.664 0.456 0.234
Al 0.230 0.512 0.541
Al 0.476 0.048 0.994
Al 0.909 0.537 0.849
Al 0.618 0.956 0.233
Al 0.232 0.008 0.533
Al 0.533 0.555 0.995
O 0.209 0.925 0.893
O 0.433 0.462 0.111
O 0.238 0.175 0.951
O 0.732 0.428 0.944
O 0.215 0.459 0.899
O 0.383 0.970 0.113
O 0.735 0.959 0.943
O 0.709 0.668 0.893
F 0.289 0.094 0.408
F 0.508 0.419 0.520
F 0.723 0.430 0.734
F 0.518 0.331 0.304
F 0.741 0.175 0.075
F 0.284 0.604 0.420
F 0.194 0.417 0.659
F 0.997 0.382 0.451
F 0.958 0.404 0.206
F 0.092 0.139 0.745
F 0.965 0.614 0.555
F 0.716 0.175 0.845
F 0.731 0.100 0.320
F 0.736 0.598 0.327
F 0.208 0.911 0.651
F 0.756 0.931 0.737
F 0.500 0.826 0.306
F 0.826 0.644 0.103
F 0.517 0.917 0.517
F 0.470 0.156 0.609
F 0.001 0.875 0.443
F 0.900 0.908 0.191
F 0.083 0.657 0.775
F 0.960 0.109 0.537
F 0.330 0.696 0.010
F 0.477 0.658 0.623
Er has 6 or 7 O/F at 2.13–2.51 Å (uncounted ones from 2.54); Al has 4 to 6 O/F at 1.69–1.98 Å.
By those neighbours, the Er polyhedra share corners and edges with one another and form isolated groups and chains; the Al polyhedra share corners and edges with one another and form isolated groups and chains. All the bonds between cations and anions together form a three-dimensional network.

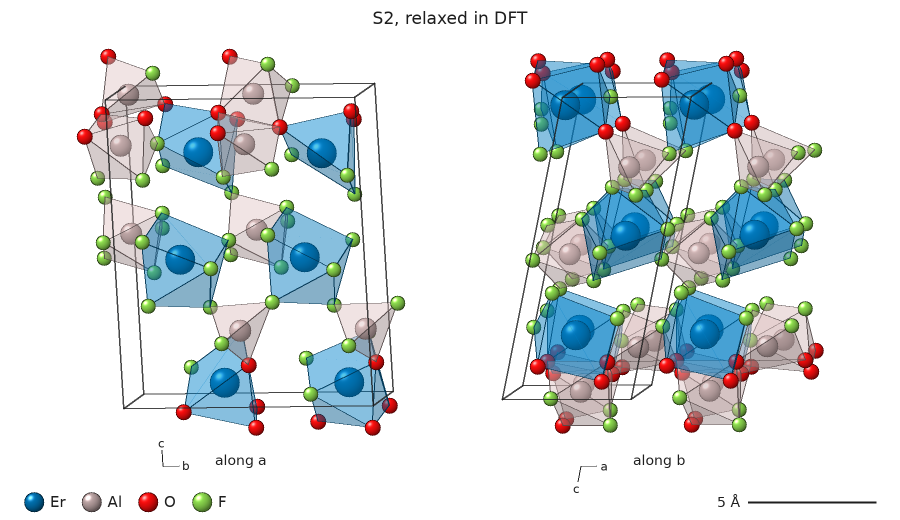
S2, relaxed in DFT, seen along a (left) and along b (right), with its conventional cell outlined. Polyhedra are drawn round Er and Al.

Volume 12.12 Å³/atom. Energy +11.6 meV/atom above DFT's lowest, where the learned potential had +0.9 above its own lowest of these.
On the final k-mesh, 5×3×2, the largest force is 0.034 eV/Å.
The gap is 6.14 eV, and direct to within 0.005 eV.
The valence top lies at k = (0.000, 0.000, 0.500) in the calculated cell's axes, and is 90% O p, 4% Er d and 3% F p. Its inverse masses along x, y and z are 0.64, 0.54 and 0.00 per electron mass.
The conduction bottom lies at k = (0.000, 0.000, 0.000) in the calculated cell's axes, and is 32% Er s, 22% F s, 14% Al s, 14% O s and 10% Er d. Its inverse masses along x, y and z are 1.83, 1.77 and 1.56 per electron mass.
The relaxation and the bands in r²SCAN+rVV10 took 17971 s on 16 CPU cores (Intel(R) Xeon(R) Processor).
The density of states per eV and atom, smeared by 0.1 eV, against the energy in eV from the valence top. An orbital's share counts only what lies in the atoms' spheres. Energies with no states are left out. Columns: total, O p, F p, Er d.
-6.6: 0.02 0.00 0.01 0.00
-6.4: 0.22 0.00 0.14 0.01
-6.2: 0.38 0.01 0.24 0.02
-6.0: 0.28 0.01 0.17 0.01
-5.8: 0.23 0.02 0.13 0.01
-5.6: 0.20 0.01 0.12 0.01
-5.4: 0.39 0.02 0.26 0.02
-5.2: 0.66 0.02 0.44 0.04
-5.0: 0.83 0.02 0.56 0.04
-4.8: 0.80 0.03 0.53 0.04
-4.6: 0.80 0.04 0.51 0.03
-4.4: 0.89 0.05 0.57 0.03
-4.2: 0.89 0.06 0.57 0.03
-4.0: 0.95 0.07 0.62 0.03
-3.8: 1.01 0.06 0.68 0.03
-3.6: 0.97 0.06 0.67 0.03
-3.4: 0.96 0.06 0.67 0.02
-3.2: 1.03 0.06 0.74 0.02
-3.0: 1.07 0.07 0.77 0.02
-2.8: 1.05 0.08 0.75 0.02
-2.6: 1.09 0.09 0.79 0.02
-2.4: 1.00 0.09 0.72 0.02
-2.2: 0.87 0.07 0.65 0.01
-2.0: 0.73 0.07 0.53 0.01
-1.8: 0.61 0.18 0.29 0.02
-1.6: 0.40 0.18 0.11 0.02
-1.4: 0.46 0.24 0.09 0.02
-1.2: 0.50 0.28 0.08 0.02
-1.0: 0.50 0.29 0.07 0.02
-0.8: 0.28 0.17 0.03 0.01
-0.6: 0.36 0.23 0.03 0.02
-0.4: 0.45 0.30 0.03 0.02
-0.2: 0.28 0.20 0.01 0.01
0.0: 0.06 0.05 0.00 0.00
6.2: 0.01 0.00 0.00 0.00
6.4: 0.02 0.00 0.00 0.00
6.6: 0.04 0.00 0.00 0.00
6.8: 0.05 0.00 0.00 0.01
7.0: 0.04 0.00 0.00 0.01
7.2: 0.23 0.01 0.01 0.11
7.4: 0.44 0.01 0.02 0.25
7.6: 0.50 0.01 0.03 0.31
7.8: 0.50 0.01 0.03 0.34
8.0: 0.57 0.02 0.03 0.37
8.2: 0.43 0.01 0.02 0.26
8.4: 0.37 0.01 0.02 0.20
8.6: 0.37 0.01 0.02 0.19
8.8: 0.26 0.01 0.02 0.13
9.0: 0.37 0.01 0.02 0.20
9.2: 0.42 0.01 0.03 0.24
9.4: 0.39 0.01 0.02 0.22
9.6: 0.39 0.01 0.02 0.22
9.8: 0.41 0.02 0.03 0.21
10.0: 0.33 0.01 0.02 0.15
10.2: 0.27 0.01 0.02 0.11
10.4: 0.38 0.02 0.03 0.16
10.6: 0.31 0.01 0.02 0.13
10.8: 0.37 0.01 0.03 0.16
11.0: 0.33 0.01 0.03 0.13
11.2: 0.26 0.01 0.02 0.09
11.4: 0.29 0.02 0.03 0.08
11.6: 0.27 0.01 0.03 0.06
11.8: 0.26 0.02 0.02 0.05
12.0: 0.29 0.02 0.03 0.04
12.2: 0.37 0.02 0.04 0.05
12.4: 0.33 0.02 0.03 0.04
12.6: 0.27 0.01 0.03 0.03
12.8: 0.29 0.02 0.03 0.03

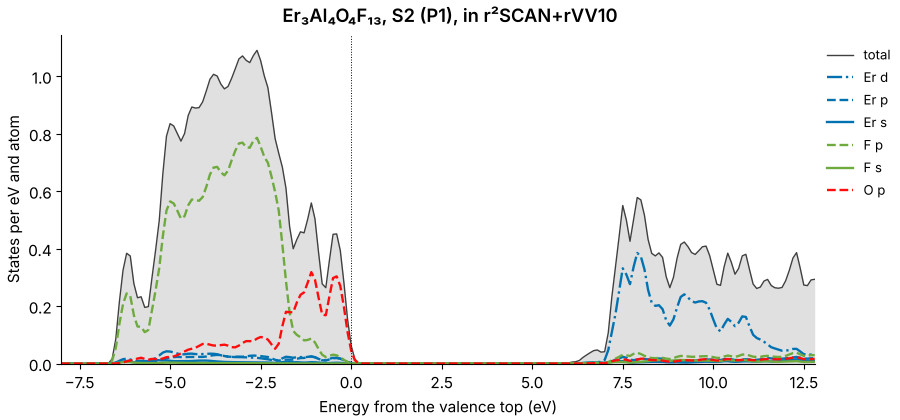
Density of states of S2, smeared by 0.1 eV. The gap on the k-mesh is 6.14 eV. The valence top has most weight on O p, and the conduction bottom on Er s. No bands along a path were calculated for this cell of 48 atoms.

S20, an ordered state, has 24 atoms in the cell that was calculated.
Its relaxation, from the learned potential's structure, with the volume in Å³/atom, the pressure in GPa, the largest force in eV/Å and the energy in meV/atom above the last step's:
12.720 -1.22 0.345 +3.69
12.466 -0.23 0.341 +2.41
12.353 +0.03 0.050 +1.06
12.345 +0.02 0.051 +0.96
12.359 -0.24 0.130 +0.84
12.310 -0.29 0.423 +0.90
12.304 -0.17 0.188 +0.45
12.195 +0.18 0.339 +1.14
12.265 -0.05 0.130 +0.23
12.206 +0.28 0.090 +0.07
12.224 +0.19 0.046 -0.01
12.264 -0.03 0.037 0.00
Relaxed:
P1; a 4.959, b 5.029, c 12.004, α 85.6, β 82.6, γ 83.4
Er 0.692 0.526 0.039
Er 0.207 0.186 0.458
Er 0.262 0.576 0.808
Al 0.138 0.683 0.249
Al 0.722 0.037 0.863
Al 0.720 0.642 0.532
Al 0.234 0.977 0.009
O 0.492 0.780 0.901
O 0.337 0.755 0.122
O 0.966 0.827 0.955
O 0.461 0.237 0.967
F 0.099 0.981 0.315
F 0.978 0.420 0.597
F 0.531 0.221 0.755
F 0.361 0.415 0.297
F 0.988 0.198 0.091
F 0.926 0.909 0.531
F 0.496 0.728 0.654
F 0.931 0.537 0.398
F 0.838 0.637 0.200
F 0.954 0.885 0.749
F 0.534 0.360 0.517
F 0.932 0.322 0.865
F 0.504 0.846 0.443
Er has 6 or 7 O/F at 2.09–2.50 Å; Al has 4 to 6 O/F at 1.71–1.95 Å.
By those neighbours, the Er polyhedra share corners and edges with one another and form isolated groups and chains; the Al polyhedra share corners and edges with one another and form isolated groups and chains. All the bonds between cations and anions together form a three-dimensional network.

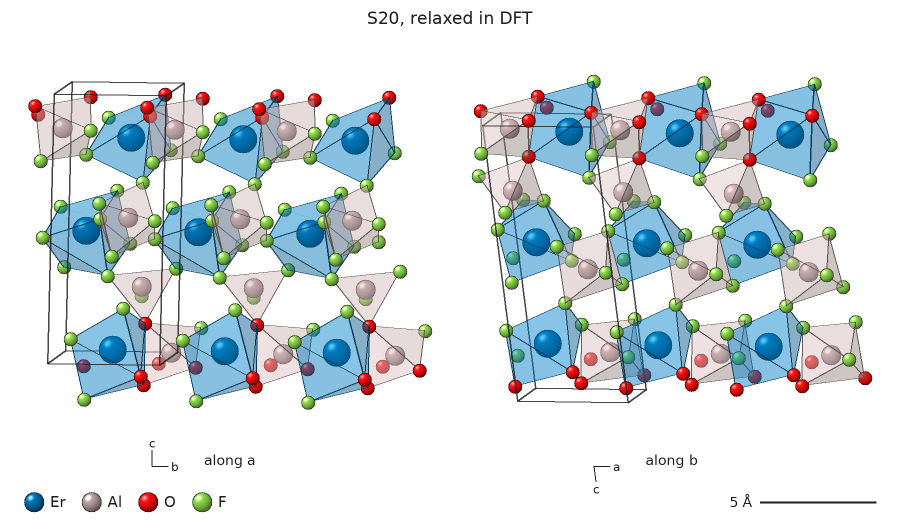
S20, relaxed in DFT, seen along a (left) and along b (right), with its conventional cell outlined. Polyhedra are drawn round Er and Al.

Volume 12.26 Å³/atom. Energy +20.9 meV/atom above DFT's lowest, where the learned potential had +10.5 above its own lowest of these.
On the final k-mesh, 5×5×2, the largest force is 0.038 eV/Å.
The gap is 5.88 eV, and direct.
The valence top lies at Γ, and is 90% O p, 5% Er d and 4% F p. Its inverse masses along x, y and z are 0.16, 0.29 and 0.01 per electron mass.
The conduction bottom lies at Γ, and is 33% Er s, 24% F s, 15% Al s, 11% O s and 10% Er d. Its inverse masses along x, y and z are 1.81, 1.83 and 1.78 per electron mass.
The relaxation and the bands in r²SCAN+rVV10 took 2204 s on 16 CPU cores (AMD EPYC).
The bands nearest the valence top, in eV from it:
Γ: -1.46 -1.38 -1.22 -0.98 -0.88 -0.42 -0.23 0.00 5.88 7.10 7.21 7.31 7.58 7.67 7.77 8.03
X: -1.47 -1.38 -1.22 -0.99 -0.88 -0.43 -0.23 0.00 6.22 6.50 7.21 7.31 7.39 7.66 7.99 8.14
Y: -1.65 -1.52 -1.45 -0.97 -0.79 -0.61 -0.37 -0.09 7.02 7.20 7.35 7.51 7.66 7.73 8.26 8.37
Z: -1.76 -1.59 -1.53 -1.11 -0.92 -0.63 -0.32 -0.04 6.96 7.25 7.37 7.45 7.59 7.79 8.18 8.31
R: -1.77 -1.61 -1.41 -1.08 -0.99 -0.86 -0.50 -0.23 7.05 7.26 7.48 7.58 7.78 7.90 8.10 8.26
T: -1.77 -1.61 -1.42 -1.08 -1.00 -0.86 -0.49 -0.23 7.05 7.26 7.46 7.61 7.78 7.92 8.02 8.37
U: -1.77 -1.59 -1.53 -1.10 -0.92 -0.63 -0.32 -0.04 6.97 7.25 7.38 7.46 7.60 7.73 8.27 8.32
V: -1.66 -1.52 -1.45 -0.96 -0.79 -0.62 -0.37 -0.09 7.03 7.19 7.38 7.50 7.66 7.76 8.26 8.36
0.5 of the way from Γ to X: -1.46 -1.38 -1.22 -0.98 -0.88 -0.42 -0.23 0.00 6.00 6.84 7.21 7.30 7.42 7.67 7.98 8.10
0.5 of the way from Y to Γ: -1.54 -1.42 -1.29 -0.93 -0.82 -0.55 -0.36 -0.06 6.48 7.15 7.21 7.38 7.60 7.72 7.98 8.17
0.5 of the way from Γ to Z: -1.62 -1.50 -1.25 -1.15 -0.80 -0.65 -0.30 -0.04 6.48 7.12 7.24 7.42 7.56 7.75 7.94 8.15
0.5 of the way from R to Γ: -1.58 -1.54 -1.25 -1.13 -0.83 -0.56 -0.45 -0.12 6.81 7.16 7.23 7.44 7.59 7.72 8.02 8.25
0.5 of the way from Γ to T: -1.58 -1.53 -1.25 -1.13 -0.83 -0.56 -0.45 -0.12 6.80 7.19 7.23 7.46 7.59 7.67 7.96 8.21
0.5 of the way from U to Γ: -1.62 -1.50 -1.24 -1.15 -0.80 -0.66 -0.30 -0.04 6.52 7.06 7.24 7.41 7.57 7.79 7.93 8.14
0.5 of the way from Γ to V: -1.54 -1.42 -1.29 -0.92 -0.82 -0.55 -0.36 -0.06 6.53 7.12 7.20 7.38 7.61 7.71 7.87 8.15
The density of states per eV and atom, smeared by 0.1 eV, against the energy in eV from the valence top. An orbital's share counts only what lies in the atoms' spheres. Energies with no states are left out. Columns: total, O p, F p, Er d.
-7.4: 0.07 0.00 0.04 0.00
-7.2: 0.31 0.00 0.20 0.01
-7.0: 0.04 0.00 0.02 0.00
-6.6: 0.10 0.00 0.06 0.00
-6.4: 0.28 0.01 0.18 0.01
-6.2: 0.29 0.01 0.18 0.01
-6.0: 0.24 0.01 0.16 0.01
-5.8: 0.57 0.01 0.39 0.03
-5.6: 0.56 0.02 0.37 0.03
-5.4: 0.50 0.02 0.32 0.02
-5.2: 0.79 0.03 0.53 0.04
-5.0: 0.89 0.03 0.60 0.04
-4.8: 0.95 0.03 0.65 0.04
-4.6: 0.81 0.03 0.56 0.03
-4.4: 0.67 0.03 0.46 0.03
-4.2: 0.81 0.05 0.54 0.03
-4.0: 0.93 0.07 0.61 0.03
-3.8: 0.94 0.07 0.63 0.03
-3.6: 0.98 0.07 0.67 0.03
-3.4: 1.16 0.07 0.84 0.03
-3.2: 1.21 0.06 0.90 0.03
-3.0: 1.32 0.07 0.99 0.03
-2.8: 1.17 0.07 0.87 0.02
-2.6: 0.96 0.06 0.73 0.01
-2.4: 0.71 0.08 0.50 0.01
-2.2: 0.23 0.06 0.12 0.01
-2.0: 0.13 0.07 0.03 0.01
-1.8: 0.39 0.20 0.07 0.02
-1.6: 0.54 0.29 0.10 0.04
-1.4: 0.46 0.25 0.07 0.03
-1.2: 0.33 0.19 0.05 0.02
-1.0: 0.36 0.22 0.04 0.02
-0.8: 0.38 0.24 0.04 0.01
-0.6: 0.30 0.19 0.02 0.01
-0.4: 0.38 0.25 0.03 0.01
-0.2: 0.32 0.22 0.02 0.01
0.0: 0.15 0.11 0.01 0.01
0.2: 0.01 0.01 0.00 0.00
6.2: 0.02 0.00 0.00 0.00
6.4: 0.04 0.00 0.00 0.00
6.6: 0.06 0.00 0.00 0.01
6.8: 0.09 0.00 0.01 0.03
7.0: 0.29 0.00 0.02 0.17
7.2: 0.50 0.00 0.04 0.32
7.4: 0.53 0.02 0.03 0.31
7.6: 0.57 0.02 0.03 0.34
7.8: 0.43 0.02 0.02 0.26
8.0: 0.28 0.01 0.01 0.15
8.2: 0.44 0.01 0.02 0.23
8.4: 0.43 0.01 0.03 0.24
8.6: 0.37 0.01 0.02 0.19
8.8: 0.44 0.01 0.02 0.24
9.0: 0.52 0.02 0.03 0.31
9.2: 0.34 0.01 0.02 0.19
9.4: 0.25 0.01 0.02 0.12
9.6: 0.34 0.01 0.02 0.15
9.8: 0.27 0.01 0.02 0.12
10.0: 0.36 0.01 0.03 0.17
10.2: 0.41 0.01 0.03 0.21
10.4: 0.33 0.01 0.03 0.15
10.6: 0.29 0.01 0.03 0.10
10.8: 0.34 0.01 0.03 0.11
11.0: 0.30 0.01 0.02 0.10
11.2: 0.27 0.01 0.02 0.07
11.4: 0.22 0.01 0.02 0.04
11.6: 0.30 0.02 0.03 0.05
11.8: 0.30 0.02 0.03 0.05
12.0: 0.25 0.01 0.02 0.03
12.2: 0.29 0.01 0.03 0.03
12.4: 0.35 0.02 0.04 0.04
12.6: 0.29 0.01 0.03 0.03

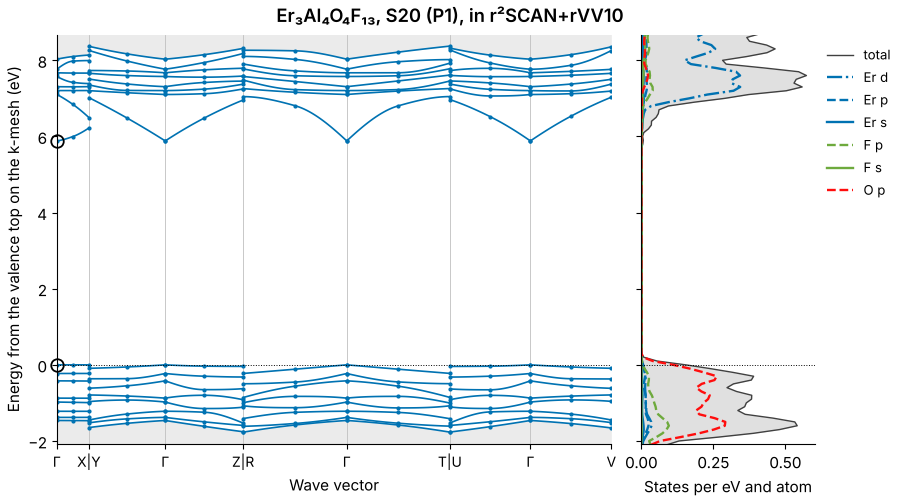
Bands and density of states of S20, in its cell of 24 atoms. The gap is 5.88 eV and direct. The valence top lies at Γ with most weight on O p, and the conduction bottom at Γ with most on Er s. Dots are calculated levels and lines join them in order of energy; only 16 bands round the valence top were kept, and any others lie in the grey areas. Rings mark the band edges.

S26, an ordered state, has 24 atoms in the cell that was calculated.
Relaxed:
P1; a 5.261, b 7.839, c 8.278, α 108.4, β 100.2, γ 98.9
Er 0.592 0.232 0.303
Er 0.040 0.449 0.069
Er 0.524 0.547 0.794
Al 0.668 0.045 0.796
Al 0.651 0.746 0.245
Al 0.212 0.730 0.472
Al 0.114 0.067 0.558
O 0.387 0.959 0.621
O 0.363 0.654 0.297
O 0.941 0.826 0.414
O 0.720 0.594 0.062
F 0.726 0.166 0.028
F 0.620 0.458 0.541
F 0.748 0.290 0.804
F 0.839 0.156 0.492
F 0.576 0.933 0.191
F 0.965 0.024 0.737
F 0.214 0.612 0.615
F 0.660 0.837 0.840
F 0.920 0.451 0.311
F 0.205 0.603 0.928
F 0.283 0.260 0.113
F 0.258 0.287 0.725
F 0.259 0.128 0.395
Er has 7 O/F at 2.13–2.50 Å; Al has 4 to 6 O/F at 1.71–1.89 Å.
By those neighbours, the Er polyhedra share corners and edges with one another and form sheets; the Al polyhedra share corners and edges with one another and form chains. All the bonds between cations and anions together form a three-dimensional network.
Volume 12.94 Å³/atom. Energy +23.9 meV/atom above DFT's lowest, where the learned potential had +11.1 above its own lowest of these.
On the final k-mesh, 5×3×3, the largest force is 0.036 eV/Å.
The gap is 6.23 eV, and direct.
The valence top lies at Γ, and is 84% O p, 10% F p and 3% Er d. Its inverse masses along x, y and z are 0.08, 0.04 and 0.09 per electron mass.
The conduction bottom lies at Γ, and is 32% Er s, 23% F s, 16% Al s, 15% O s and 9% Er d. Its inverse masses along x, y and z are 1.86, 1.79 and 1.83 per electron mass.
The relaxation and the bands in r²SCAN+rVV10 took 441 s on 16 CPU cores (AMD EPYC).

S265, an ordered state, has 48 atoms in the cell that was calculated.
Relaxed:
Cmc21; a 11.869, b 9.897, c 10.066, α 90.0, β 90.0, γ 90.0
Er 8b 0.682 0.264 0.005
Er 4a 0.500 0.245 0.504
Al 8b 0.261 0.041 0.267
Al 4a 0.500 0.465 0.781
Al 4a 0.500 0.949 0.613
O 8b 0.871 0.907 0.841
O 8b 0.363 0.101 0.152
F 4a 0.500 0.637 0.820
F 4a 0.500 0.885 0.183
F 8b 0.196 0.074 0.650
F 8b 0.696 0.903 0.364
F 4a 0.500 0.453 0.610
F 4a 0.500 0.028 0.458
F 8b 0.659 0.292 0.594
F 4a 0.500 0.774 0.507
F 8b 0.328 0.163 0.388
Er has 7 or 8 O/F at 2.15–2.48 Å; Al has 4 or 5 O/F at 1.73–1.89 Å.
By those neighbours, the Er polyhedra share corners and edges with one another and form chains; the Al polyhedra share corners with one another and form chains. All the bonds between cations and anions together form a three-dimensional network.
Volume 12.32 Å³/atom. Energy +32.4 meV/atom above DFT's lowest, where the learned potential had +23.5 above its own lowest of these.
On the final k-mesh, 3×3×3, the largest force is 0.023 eV/Å.
The gap is 6.21 eV, and the smallest direct one 6.28 eV.
The valence top lies at k = (0.333, 0.333, 0.000) in the calculated cell's axes, and is 81% O p and 17% F p. Its inverse masses along x, y and z are 0.12, 0.08 and 0.08 per electron mass.
The conduction bottom lies at k = (0.000, 0.000, 0.000) in the calculated cell's axes, and is 31% Er s, 25% F s, 20% Al s, 16% O s and 4% Er d. Its inverse masses along x, y and z are 1.91, 1.93 and 1.93 per electron mass.
The relaxation and the bands in r²SCAN+rVV10 took 2539 s on 16 CPU cores (AMD EPYC).

S3, an ordered state, has 24 atoms in the cell that was calculated.
Its relaxation, from the learned potential's structure, with the volume in Å³/atom, the pressure in GPa, the largest force in eV/Å and the energy in meV/atom above the last step's:
11.153 -1.35 0.400 +1.83
11.001 +0.07 0.021 0.00
Relaxed:
P1; a 4.704, b 7.224, c 8.138, α 81.9, β 74.6, γ 88.0
Er 0.254 0.372 0.556
Er 0.692 0.819 0.165
Er 0.334 0.863 0.628
Al 0.698 0.485 0.868
Al 0.967 0.107 0.361
Al 0.202 0.131 0.953
Al 0.104 0.467 0.131
O 0.353 0.362 0.969
O 0.111 0.342 0.329
O 0.942 0.079 0.154
O 0.790 0.543 0.060
F 0.309 0.961 0.346
F 0.182 0.693 0.166
F 0.452 0.634 0.419
F 0.049 0.910 0.893
F 0.010 0.090 0.586
F 0.688 0.444 0.649
F 0.413 0.129 0.730
F 0.555 0.715 0.812
F 0.080 0.606 0.716
F 0.783 0.874 0.451
F 0.496 0.999 0.003
F 0.598 0.199 0.428
F 0.942 0.277 0.845
Er has 7 or 8 O/F at 2.09–2.48 Å (uncounted ones from 2.56); Al has 4 or 6 O/F at 1.74–2.04 Å.
By those neighbours, the Er polyhedra share corners and edges with one another and form sheets; the Al polyhedra share corners with one another and form chains. All the bonds between cations and anions together form a three-dimensional network.

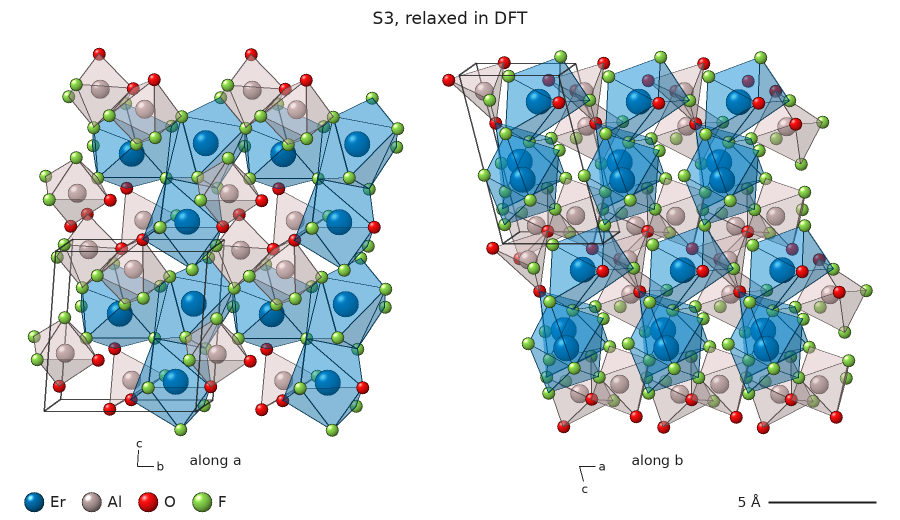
S3, relaxed in DFT, seen along a (left) and along b (right), with its conventional cell outlined. Polyhedra are drawn round Er and Al.

Volume 11.00 Å³/atom. Energy +0.2 meV/atom above DFT's lowest, where the learned potential had +1.2 above its own lowest of these.
On the final k-mesh, 5×3×3, the largest force is 0.021 eV/Å.
The gap is 6.17 eV, and the smallest direct one 6.19 eV.
The valence top lies at X, and is 89% O p and 10% F p. Its inverse masses along x, y and z are 0.28, 0.07 and 0.20 per electron mass.
The conduction bottom lies at Γ, and is 45% Er d, 21% Er s, 12% F s, 8% Al s and 7% O s. Its inverse masses along x, y and z are 1.44, 1.26 and 1.32 per electron mass.
The relaxation and the bands in r²SCAN+rVV10 took 705 s on 16 CPU cores (AMD EPYC).
The bands nearest the valence top, in eV from it:
Γ: -1.89 -1.67 -1.53 -1.05 -0.75 -0.52 -0.22 -0.02 6.18 6.88 7.54 7.75 7.80 7.92 8.04 8.16
X: -2.01 -1.72 -1.45 -1.04 -0.88 -0.55 -0.20 0.01 6.47 7.34 7.50 7.77 7.82 7.93 8.03 8.15
Y: -1.90 -1.76 -1.51 -1.13 -0.70 -0.45 -0.36 -0.30 6.72 7.56 7.59 7.75 7.78 8.01 8.17 8.39
Z: -2.06 -1.72 -1.54 -1.08 -0.76 -0.55 -0.21 -0.06 6.50 7.21 7.55 7.66 7.80 7.86 7.97 8.03
R_2: -1.93 -1.78 -1.46 -1.02 -0.87 -0.47 -0.27 -0.24 6.73 7.54 7.61 7.79 7.89 8.01 8.08 8.34
T_2: -1.93 -1.73 -1.56 -1.12 -0.70 -0.45 -0.30 -0.25 6.72 7.48 7.67 7.73 7.82 7.99 8.11 8.45
U_2: -1.97 -1.73 -1.50 -1.01 -0.82 -0.58 -0.20 -0.04 6.50 7.57 7.60 7.72 7.81 7.87 8.01 8.25
V_2: -1.88 -1.78 -1.47 -1.00 -0.85 -0.48 -0.35 -0.25 6.74 7.53 7.72 7.76 7.84 8.05 8.12 8.39
0.5 of the way from Γ to X: -1.94 -1.69 -1.48 -1.04 -0.82 -0.53 -0.21 -0.01 6.35 7.01 7.52 7.78 7.80 7.91 8.02 8.17
0.5 of the way from Y to Γ: -1.94 -1.76 -1.48 -1.09 -0.73 -0.57 -0.27 -0.14 6.56 7.32 7.51 7.69 7.82 7.88 8.04 8.23
0.5 of the way from Γ to Z: -1.97 -1.69 -1.53 -1.07 -0.75 -0.54 -0.21 -0.04 6.34 6.96 7.57 7.75 7.80 7.91 7.99 8.12
0.5 of the way from R_2 to Γ: -1.92 -1.67 -1.55 -1.10 -0.77 -0.53 -0.25 -0.10 6.58 7.44 7.53 7.68 7.79 7.92 8.05 8.25
0.5 of the way from Γ to T_2: -1.94 -1.73 -1.51 -1.11 -0.73 -0.52 -0.27 -0.12 6.57 7.31 7.59 7.65 7.84 7.87 8.03 8.23
0.5 of the way from U_2 to Γ: -1.94 -1.71 -1.50 -1.04 -0.80 -0.55 -0.20 -0.03 6.41 7.09 7.57 7.74 7.81 7.93 7.97 8.18
0.5 of the way from Γ to V_2: -1.94 -1.78 -1.42 -1.02 -0.81 -0.57 -0.26 -0.13 6.60 7.42 7.59 7.74 7.81 7.89 8.03 8.24
The density of states per eV and atom, smeared by 0.1 eV, against the energy in eV from the valence top. An orbital's share counts only what lies in the atoms' spheres. Energies with no states are left out. Columns: total, O p, F p, Er d.
-7.4: 0.01 0.00 0.00 0.00
-7.2: 0.21 0.01 0.13 0.00
-7.0: 0.19 0.01 0.12 0.00
-6.8: 0.11 0.00 0.07 0.00
-6.6: 0.28 0.01 0.17 0.01
-6.4: 0.23 0.01 0.14 0.01
-6.2: 0.22 0.01 0.13 0.01
-6.0: 0.29 0.01 0.19 0.02
-5.8: 0.59 0.02 0.38 0.03
-5.6: 0.68 0.03 0.43 0.03
-5.4: 0.73 0.03 0.47 0.04
-5.2: 0.76 0.03 0.50 0.04
-5.0: 0.82 0.03 0.55 0.04
-4.8: 0.84 0.03 0.57 0.04
-4.6: 0.78 0.03 0.54 0.03
-4.4: 0.85 0.04 0.59 0.03
-4.2: 0.77 0.03 0.54 0.03
-4.0: 0.80 0.03 0.58 0.03
-3.8: 0.86 0.04 0.62 0.03
-3.6: 0.89 0.05 0.64 0.03
-3.4: 0.95 0.06 0.68 0.03
-3.2: 1.06 0.08 0.76 0.02
-3.0: 0.97 0.07 0.71 0.02
-2.8: 0.97 0.09 0.69 0.01
-2.6: 0.92 0.09 0.65 0.01
-2.4: 0.84 0.11 0.58 0.01
-2.2: 0.76 0.21 0.38 0.01
-2.0: 0.79 0.25 0.37 0.01
-1.8: 0.43 0.19 0.14 0.01
-1.6: 0.33 0.18 0.06 0.01
-1.4: 0.21 0.12 0.03 0.01
-1.2: 0.14 0.08 0.02 0.01
-1.0: 0.31 0.19 0.03 0.01
-0.8: 0.33 0.21 0.02 0.02
-0.6: 0.33 0.21 0.03 0.01
-0.4: 0.31 0.20 0.03 0.01
-0.2: 0.49 0.32 0.04 0.01
0.0: 0.17 0.11 0.01 0.00
0.2: 0.01 0.00 0.00 0.00
6.2: 0.01 0.00 0.00 0.00
6.4: 0.09 0.00 0.01 0.05
6.6: 0.21 0.00 0.01 0.15
6.8: 0.10 0.00 0.01 0.08
7.0: 0.03 0.00 0.00 0.01
7.2: 0.06 0.00 0.00 0.02
7.4: 0.23 0.01 0.01 0.13
7.6: 0.58 0.01 0.03 0.39
7.8: 0.85 0.01 0.05 0.60
8.0: 0.65 0.01 0.04 0.45
8.2: 0.41 0.01 0.03 0.28
8.4: 0.52 0.01 0.03 0.34
8.6: 0.54 0.01 0.04 0.36
8.8: 0.40 0.01 0.03 0.25
9.0: 0.37 0.01 0.03 0.22
9.2: 0.35 0.01 0.03 0.21
9.4: 0.40 0.01 0.03 0.25
9.6: 0.38 0.01 0.03 0.23
9.8: 0.36 0.01 0.03 0.20
10.0: 0.32 0.01 0.03 0.16
10.2: 0.24 0.01 0.02 0.09
10.4: 0.21 0.01 0.02 0.06
10.6: 0.21 0.01 0.02 0.05
10.8: 0.19 0.01 0.02 0.04
11.0: 0.24 0.02 0.02 0.03
11.2: 0.25 0.02 0.02 0.03
11.4: 0.20 0.01 0.02 0.02
11.6: 0.25 0.02 0.02 0.03
11.8: 0.22 0.02 0.02 0.02
12.0: 0.21 0.01 0.02 0.02
12.2: 0.26 0.02 0.02 0.02
12.4: 0.30 0.02 0.03 0.02
12.6: 0.29 0.02 0.03 0.02
12.8: 0.24 0.01 0.03 0.01
13.0: 0.27 0.01 0.03 0.01
13.2: 0.30 0.02 0.03 0.02
13.4: 0.22 0.01 0.02 0.01

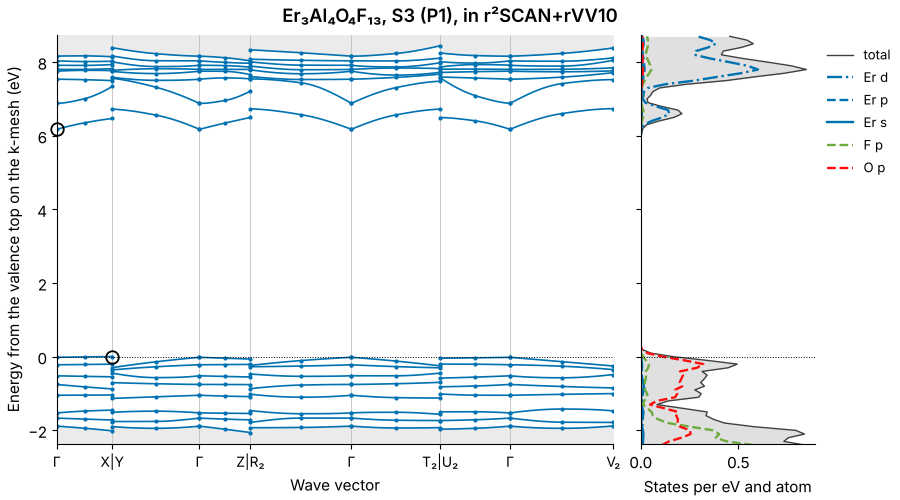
Bands and density of states of S3, in its cell of 24 atoms. The gap is 6.17 eV and indirect. The valence top lies at X with most weight on O p, and the conduction bottom at Γ with most on Er d. Dots are calculated levels and lines join them in order of energy; only 16 bands round the valence top were kept, and any others lie in the grey areas. Rings mark the band edges.

S48, an ordered state, has 48 atoms in the cell that was calculated.
Relaxed:
P1; a 7.666, b 8.014, c 10.120, α 88.6, β 87.8, γ 79.5
Er 0.735 0.252 0.460
Er 0.573 0.069 0.984
Er 0.938 0.427 0.969
Er 0.077 0.597 0.501
Er 0.245 0.753 0.988
Er 0.436 0.934 0.499
Al 0.360 0.445 0.204
Al 0.279 0.252 0.691
Al 0.842 0.945 0.254
Al 0.745 0.762 0.743
Al 0.081 0.925 0.657
Al 0.619 0.699 0.188
Al 0.422 0.599 0.651
Al 0.141 0.100 0.217
O 0.219 0.081 0.615
O 0.697 0.886 0.139
O 0.943 0.757 0.654
O 0.921 0.129 0.294
O 0.444 0.624 0.124
O 0.287 0.442 0.608
O 0.564 0.762 0.646
O 0.255 0.764 0.572
F 0.239 0.272 0.273
F 0.739 0.581 0.841
F 0.408 0.207 0.829
F 0.894 0.071 0.592
F 0.247 0.961 0.340
F 0.361 0.592 0.821
F 0.801 0.539 0.155
F 0.747 0.947 0.827
F 0.048 0.893 0.146
F 0.533 0.386 0.326
F 0.909 0.775 0.360
F 0.083 0.329 0.792
F 0.478 0.284 0.103
F 0.121 0.928 0.826
F 0.762 0.244 0.953
F 0.618 0.450 0.605
F 0.572 0.719 0.355
F 0.998 0.678 0.932
F 0.646 0.027 0.367
F 0.472 0.855 0.909
F 0.228 0.581 0.318
F 0.328 0.002 0.106
F 0.185 0.492 0.080
F 0.931 0.403 0.471
F 0.068 0.207 0.069
F 0.526 0.153 0.585
Er has 6 to 8 O/F at 2.10–2.53 Å; Al has 4 to 6 O/F at 1.71–1.91 Å.
By those neighbours, the Er polyhedra share corners and edges with one another and form chains; the Al polyhedra share corners with one another and form chains and sheets. All the bonds between cations and anions together form a three-dimensional network.
Volume 12.73 Å³/atom. Energy +29.0 meV/atom above DFT's lowest, where the learned potential had +13.9 above its own lowest of these.
On the final k-mesh, 3×3×3, the largest force is 0.035 eV/Å.
The gap is 5.84 eV, and the smallest direct one 5.87 eV.
The valence top lies at k = (0.333, 0.333, 0.333) in the calculated cell's axes, and is 87% O p and 10% F p. Its inverse masses along x, y and z are 0.06, 0.04 and 0.02 per electron mass.
The conduction bottom lies at k = (0.000, 0.000, 0.000) in the calculated cell's axes, and is 29% Er s, 24% F s, 18% Al s, 14% O s and 11% Er d. Its inverse masses along x, y and z are 1.81, 1.84 and 1.85 per electron mass.
The relaxation and the bands in r²SCAN+rVV10 took 3417 s on 16 CPU cores (AMD EPYC).

S80, an ordered state, has 48 atoms in the cell that was calculated.
Relaxed:
P1; a 7.754, b 7.947, c 10.000, α 86.3, β 86.4, γ 78.9
Er 0.389 0.911 0.526
Er 0.879 0.440 0.013
Er 0.604 0.123 0.044
Er 0.026 0.547 0.522
Er 0.275 0.744 0.021
Er 0.723 0.219 0.536
Al 0.259 0.288 0.777
Al 0.725 0.761 0.288
Al 0.765 0.820 0.786
Al 0.205 0.252 0.307
Al 0.068 0.887 0.360
Al 0.954 0.101 0.863
Al 0.392 0.576 0.373
Al 0.594 0.510 0.772
O 0.920 0.727 0.368
O 0.787 0.973 0.893
O 0.198 0.049 0.383
O 0.719 0.631 0.859
O 0.054 0.287 0.858
O 0.534 0.740 0.380
O 0.250 0.417 0.399
O 0.218 0.731 0.459
F 0.767 0.468 0.635
F 0.376 0.203 0.185
F 0.757 0.642 0.150
F 0.878 0.028 0.419
F 0.708 0.315 0.868
F 0.371 0.601 0.198
F 0.144 0.936 0.875
F 0.049 0.342 0.189
F 0.410 0.537 0.895
F 0.285 0.128 0.665
F 0.939 0.757 0.671
F 0.702 0.964 0.214
F 0.396 0.206 0.903
F 0.112 0.876 0.184
F 0.648 0.361 0.116
F 0.583 0.422 0.410
F 0.920 0.116 0.685
F 0.465 0.901 0.029
F 0.627 0.941 0.667
F 0.065 0.615 0.991
F 0.903 0.144 0.041
F 0.504 0.340 0.690
F 0.199 0.483 0.690
F 0.532 0.103 0.448
F 0.471 0.680 0.670
F 0.940 0.332 0.441
Er has 6 to 8 O/F at 2.11–2.45 Å; Al has 4 to 6 O/F at 1.70–1.88 Å.
By those neighbours, the Er polyhedra share corners, edges and faces with one another and form chains; the Al polyhedra share corners with one another and form isolated groups and sheets. All the bonds between cations and anions together form a three-dimensional network.
Volume 12.56 Å³/atom. Energy +32.4 meV/atom above DFT's lowest, where the learned potential had +16.6 above its own lowest of these.
On the final k-mesh, 3×3×3, the largest force is 0.032 eV/Å.
The gap is 5.81 eV, and the smallest direct one 5.85 eV.
The valence top lies at k = (-0.333, 0.333, 0.000) in the calculated cell's axes, and is 86% O p and 12% F p. Its inverse masses along x, y and z are 0.06, 0.16 and 0.02 per electron mass.
The conduction bottom lies at k = (0.000, 0.000, 0.000) in the calculated cell's axes, and is 29% Er s, 22% F s, 14% Al s, 13% Er d and 12% O s. Its inverse masses along x, y and z are 1.74, 1.73 and 1.76 per electron mass.
The relaxation and the bands in r²SCAN+rVV10 took 14741 s on 16 CPU cores (AMD EPYC).
